# The electronic structure of ErAs3O9, state by state

The nominal charges in ErAs3O9 are Er +3, As +5 and O -2. A search with a learned interatomic potential found its low states, of which a few were chosen to stand for the rest. The states were relaxed in DFT (VASP 6.6.1, r²SCAN+rVV10, PAW, a cutoff of 600 eV, no spin-orbit coupling and no U), keeping their symmetry. They were picked by the potential's energies, as the lowest states of the close polymorphs and of some unlike ones, so some low states are left out. The relaxations used a coarser k-mesh than the final energies and bands. The 4f electrons of Er were held in the core. A structure is given by its space group, its conventional cell in Å and degrees, and one atom of each site, with its Wyckoff position and fractional coordinates. Wave vectors and meshes refer to the primitive cell that was calculated, which isn't always the one printed. An atom's neighbours are those within 1.2 times the distance of its nearest, with each distance scaled by the two atoms' covalent radii, and any within the sum of those radii.

S1, an ordered state, has 26 atoms in the cell that was calculated.
Its relaxation, from the learned potential's structure, with the volume in Å³/atom, the pressure in GPa, the largest force in eV/Å and the energy in meV/atom above the last step's:
11.348 +2.92 0.546 +3.51
11.382 +0.33 0.035 +0.03
11.393 +0.03 0.003 0.00
Relaxed:
R-3m; a 8.357, b 8.357, c 14.693, α 90.0, β 90.0, γ 120.0
Er 6c 0.333 0.667 0.998
As 18g 0.333 0.335 0.167
O 18h 0.128 0.255 0.100
O 18h 0.210 0.420 0.903
O 18h 0.211 0.422 0.240
Er has 6 O at 2.26–2.27 Å; As has 6 O at 1.80–1.87 Å.
By those neighbours, no two Er share an anion; the As polyhedra share edges with one another and form sheets. All the bonds between cations and anions together form a three-dimensional network.

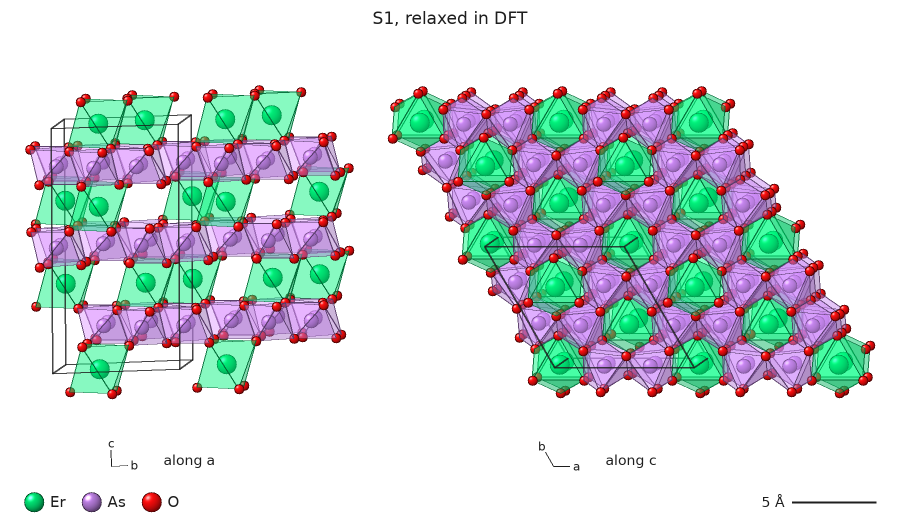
S1, relaxed in DFT, seen along a (left) and along c (right), with its conventional cell outlined. Polyhedra are drawn round Er and As.

Volume 11.39 Å³/atom. Energy +0.1 meV/atom above DFT's lowest, where the learned potential had 0.0 above its own lowest of these.
On the final k-mesh, 4×4×4, the largest force is 0.007 eV/Å.
The gap is 4.15 eV, and the smallest direct one 4.22 eV.
The valence top lies at F, and is 96% O p. Its inverse masses along x, y and z are 0.14, 0.12 and 0.27 per electron mass.
The conduction bottom lies at Γ, and is 33% As s, 31% O p, 24% O s and 9% Er s. Its inverse masses along x, y and z are 2.37, 2.37 and 1.71 per electron mass.
The relaxation and the bands in r²SCAN+rVV10 took 1288 s on 60 CPU cores (Intel(R) Xeon(R) Processor).
The bands nearest the valence top, in eV from it:
Γ: -0.70 -0.70 -0.36 -0.22 -0.22 -0.19 -0.19 -0.07 4.16 4.85 4.85 5.61 5.61 5.84 7.32 7.62
T: -0.65 -0.59 -0.59 -0.35 -0.16 -0.16 -0.09 -0.09 5.15 5.52 5.52 5.73 5.73 6.48 6.92 6.92
H_2: -0.70 -0.57 -0.55 -0.46 -0.20 -0.17 -0.06 -0.05 5.17 5.42 5.48 5.72 5.77 6.42 6.85 6.93
H_0: -0.70 -0.57 -0.55 -0.46 -0.20 -0.17 -0.06 -0.05 5.17 5.42 5.48 5.72 5.77 6.42 6.85 6.93
L: -0.75 -0.68 -0.46 -0.44 -0.18 -0.15 -0.14 -0.05 4.91 5.24 5.26 5.59 5.93 5.94 6.86 7.02
S_0: -0.63 -0.60 -0.54 -0.52 -0.26 -0.18 -0.12 -0.01 5.07 5.25 5.41 5.80 6.06 6.11 6.94 6.99
S_2: -0.63 -0.60 -0.54 -0.52 -0.26 -0.18 -0.12 -0.01 5.07 5.25 5.41 5.80 6.06 6.11 6.94 6.99
F: -0.65 -0.60 -0.54 -0.53 -0.25 -0.18 -0.10 0.00 5.04 5.24 5.45 5.88 6.07 6.18 6.91 6.92
0.5 of the way from Γ to T: -0.70 -0.70 -0.63 -0.21 -0.20 -0.20 -0.13 -0.13 4.67 5.07 5.07 5.79 5.79 6.15 7.05 7.05
0.5 of the way from T to H_2: -0.68 -0.58 -0.57 -0.38 -0.17 -0.17 -0.08 -0.07 5.16 5.48 5.55 5.68 5.75 6.47 6.88 6.91
0.5 of the way from H_0 to L: -0.71 -0.60 -0.54 -0.47 -0.23 -0.16 -0.14 -0.04 5.07 5.24 5.32 5.66 5.86 6.18 6.87 7.03
0.5 of the way from L to Γ: -0.70 -0.68 -0.49 -0.32 -0.20 -0.14 -0.13 -0.08 4.56 4.97 5.05 5.60 5.72 5.90 7.27 7.35
0.5 of the way from Γ to S_0: -0.69 -0.64 -0.47 -0.46 -0.18 -0.16 -0.10 -0.07 4.79 5.02 5.17 5.65 5.66 5.93 7.35 7.42
0.5 of the way from S_2 to F: -0.64 -0.60 -0.54 -0.53 -0.26 -0.18 -0.11 0.00 5.05 5.24 5.44 5.86 6.07 6.16 6.92 6.93
0.5 of the way from F to Γ: -0.73 -0.65 -0.50 -0.36 -0.17 -0.16 -0.14 -0.09 4.70 4.96 5.22 5.52 5.89 6.01 7.19 7.28
The density of states per eV and atom, smeared by 0.1 eV, against the energy in eV from the valence top. An orbital's share counts only what lies in the atoms' spheres. Energies with no states are left out. Columns: total, O p, As s, As p, Er d.
-8.0: 0.21 0.07 0.07 0.01 0.00
-7.8: 0.18 0.06 0.05 0.01 0.00
-7.6: 0.14 0.05 0.04 0.00 0.00
-7.4: 0.14 0.05 0.04 0.00 0.00
-7.2: 0.05 0.02 0.01 0.00 0.00
-7.0: 0.05 0.02 0.01 0.00 0.00
-6.8: 0.05 0.02 0.00 0.01 0.00
-6.6: 0.42 0.21 0.00 0.12 0.00
-6.4: 0.53 0.26 0.00 0.15 0.01
-6.2: 0.16 0.08 0.00 0.04 0.00
-6.0: 0.23 0.11 0.00 0.05 0.01
-5.8: 0.61 0.31 0.00 0.13 0.02
-5.6: 0.60 0.31 0.00 0.14 0.02
-5.4: 0.29 0.15 0.00 0.06 0.01
-5.2: 0.35 0.18 0.00 0.07 0.01
-5.0: 0.65 0.35 0.00 0.14 0.02
-4.8: 0.61 0.33 0.00 0.12 0.01
-4.6: 0.38 0.21 0.00 0.08 0.01
-4.4: 0.36 0.20 0.00 0.07 0.01
-4.2: 0.15 0.09 0.00 0.04 0.00
-4.0: 0.25 0.15 0.00 0.05 0.00
-3.8: 0.30 0.18 0.00 0.05 0.01
-3.6: 0.10 0.06 0.00 0.01 0.00
-3.4: 0.30 0.18 0.00 0.02 0.01
-3.2: 0.45 0.28 0.00 0.04 0.01
-3.0: 0.35 0.22 0.00 0.02 0.01
-2.8: 0.25 0.16 0.00 0.02 0.01
-2.6: 0.35 0.23 0.00 0.01 0.01
-2.4: 0.72 0.49 0.00 0.02 0.04
-2.2: 0.73 0.50 0.00 0.02 0.04
-2.0: 0.77 0.53 0.00 0.01 0.03
-1.8: 0.75 0.53 0.00 0.01 0.02
-1.6: 0.87 0.63 0.00 0.02 0.01
-1.4: 0.93 0.67 0.00 0.02 0.01
-1.2: 0.98 0.72 0.00 0.02 0.01
-1.0: 0.97 0.72 0.00 0.02 0.01
-0.8: 1.04 0.78 0.00 0.01 0.01
-0.6: 0.99 0.75 0.00 0.01 0.01
-0.4: 0.47 0.36 0.00 0.00 0.00
-0.2: 0.95 0.74 0.00 0.00 0.00
0.0: 0.55 0.43 0.00 0.00 0.00
0.2: 0.02 0.01 0.00 0.00 0.00
4.4: 0.01 0.00 0.00 0.00 0.00
4.6: 0.05 0.02 0.01 0.00 0.00
4.8: 0.08 0.03 0.02 0.00 0.01
5.0: 0.32 0.10 0.08 0.00 0.06
5.2: 0.38 0.13 0.10 0.00 0.06
5.4: 0.29 0.10 0.07 0.00 0.04
5.6: 0.35 0.13 0.09 0.00 0.05
5.8: 0.34 0.14 0.09 0.00 0.03
6.0: 0.28 0.12 0.08 0.00 0.01
6.2: 0.14 0.06 0.04 0.00 0.01
6.4: 0.07 0.03 0.02 0.00 0.00
6.6: 0.01 0.00 0.00 0.00 0.00
6.8: 0.16 0.01 0.00 0.01 0.11
7.0: 0.30 0.02 0.01 0.02 0.20
7.2: 0.38 0.04 0.01 0.02 0.25
7.4: 0.49 0.06 0.01 0.02 0.32
7.6: 0.59 0.09 0.02 0.01 0.38
7.8: 0.25 0.05 0.02 0.01 0.14
8.0: 0.13 0.03 0.01 0.00 0.06
8.2: 0.01 0.00 0.00 0.00 0.00
8.4: 0.04 0.00 0.00 0.01 0.00
8.6: 0.18 0.02 0.00 0.06 0.02
8.8: 0.34 0.03 0.00 0.11 0.04
9.0: 0.28 0.03 0.00 0.09 0.04
9.2: 0.29 0.03 0.00 0.09 0.04
9.4: 0.28 0.03 0.00 0.08 0.05
9.6: 0.29 0.03 0.00 0.08 0.06
9.8: 0.20 0.03 0.00 0.05 0.03
10.0: 0.36 0.06 0.00 0.09 0.04
10.2: 0.28 0.05 0.00 0.06 0.03
10.4: 0.30 0.05 0.00 0.08 0.05
10.6: 0.42 0.08 0.00 0.11 0.07
10.8: 0.47 0.09 0.00 0.12 0.08
11.0: 0.54 0.11 0.00 0.14 0.10
11.2: 0.39 0.08 0.00 0.10 0.08
11.4: 0.50 0.10 0.00 0.12 0.11
11.6: 0.46 0.10 0.00 0.12 0.08
11.8: 0.51 0.11 0.00 0.12 0.07
12.0: 0.48 0.11 0.00 0.12 0.06
12.2: 0.47 0.11 0.00 0.12 0.06
12.4: 0.52 0.12 0.00 0.14 0.06
12.6: 0.54 0.12 0.00 0.13 0.05
12.8: 0.35 0.08 0.00 0.07 0.03
13.0: 0.33 0.07 0.00 0.07 0.01
13.2: 0.36 0.09 0.00 0.09 0.01
13.4: 0.32 0.08 0.00 0.07 0.01
13.6: 0.31 0.07 0.00 0.06 0.01
13.8: 0.41 0.09 0.00 0.06 0.01

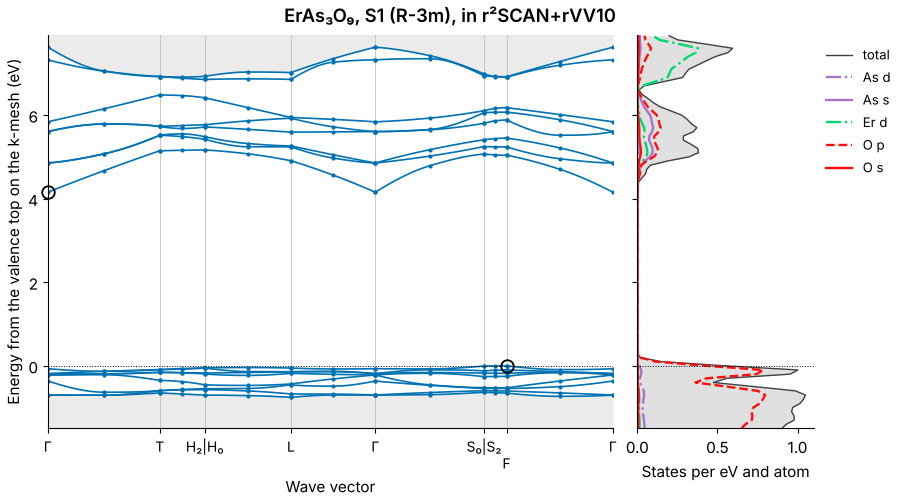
Bands and density of states of S1, in its cell of 26 atoms. The gap is 4.15 eV and indirect. The valence top lies at F with most weight on O p, and the conduction bottom at Γ with most on As s. Dots are calculated levels and lines join them in order of energy; only 16 bands round the valence top were kept, and any others lie in the grey areas. Rings mark the band edges.

S11, an ordered state, has 52 atoms in the cell that was calculated.
Its relaxation, from the learned potential's structure, with the volume in Å³/atom, the pressure in GPa, the largest force in eV/Å and the energy in meV/atom above the last step's:
12.050 +1.83 0.454 +2.64
12.019 +0.26 0.056 -0.01
12.017 -0.04 0.036 0.00
Relaxed:
P212121; a 6.704, b 9.575, c 9.735, α 90.0, β 90.0, γ 90.0
Er 4a 0.235 0.328 0.579
As 4a 0.002 0.488 0.864
As 4a 0.014 0.383 0.240
As 4a 0.745 0.748 0.498
O 4a 0.795 0.435 0.952
O 4a 0.215 0.437 0.955
O 4a 0.506 0.295 0.038
O 4a 0.701 0.703 0.685
O 4a 0.289 0.712 0.682
O 4a 0.466 0.452 0.697
O 4a 0.014 0.439 0.703
O 4a 0.994 0.340 0.407
O 4a 0.488 0.342 0.404
Er has 7 O at 2.18–2.57 Å (uncounted ones from 2.63); As has 4 or 6 O at 1.64–1.90 Å.
By those neighbours, the Er polyhedra share edges with one another and form chains; the As polyhedra share corners with one another and form chains. All the bonds between cations and anions together form a three-dimensional network.

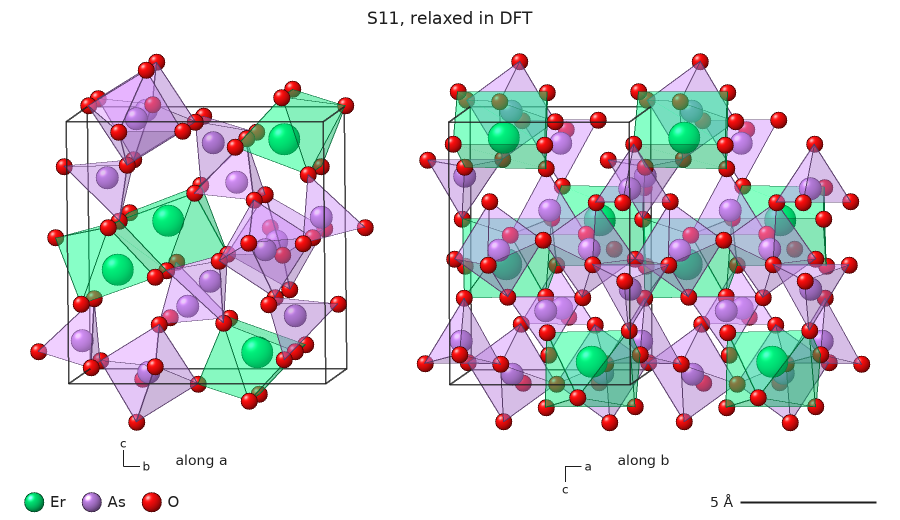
S11, relaxed in DFT, seen along a (left) and along b (right), with its conventional cell outlined. Polyhedra are drawn round Er and As.

Volume 12.02 Å³/atom. Energy +31.1 meV/atom above DFT's lowest, where the learned potential had +15.2 above its own lowest of these.
On the final k-mesh, 4×3×3, the largest force is 0.036 eV/Å.
The gap is 3.43 eV, and the smallest direct one 3.50 eV.
The valence top lies at k = (0.250, 0.000, 0.000) in the calculated cell's axes, and is 94% O p and 4% As d. Its inverse masses along x, y and z are 0.36, 0.15 and 0.10 per electron mass.
The conduction bottom lies at k = (0.000, 0.000, 0.000) in the calculated cell's axes, and is 36% As s, 32% O p, 19% O s, 6% Er s and 4% As d. Its inverse masses along x, y and z are 2.49, 1.78 and 1.90 per electron mass.
The relaxation and the bands in r²SCAN+rVV10 took 2216 s on 60 CPU cores (Intel(R) Xeon(R) Processor).
The density of states per eV and atom, smeared by 0.1 eV, against the energy in eV from the valence top. An orbital's share counts only what lies in the atoms' spheres. Energies with no states are left out. Columns: total, O p, As s, As p, Er d.
-8.0: 0.04 0.01 0.01 0.00 0.00
-7.8: 0.08 0.03 0.02 0.01 0.00
-7.6: 0.15 0.07 0.03 0.03 0.00
-7.4: 0.05 0.03 0.00 0.02 0.00
-7.2: 0.02 0.01 0.00 0.00 0.00
-7.0: 0.09 0.04 0.02 0.01 0.00
-6.8: 0.20 0.09 0.02 0.05 0.00
-6.6: 0.15 0.08 0.00 0.05 0.00
-6.4: 0.22 0.11 0.01 0.07 0.00
-6.2: 0.24 0.11 0.02 0.05 0.00
-6.0: 0.17 0.08 0.01 0.04 0.00
-5.8: 0.28 0.14 0.01 0.07 0.00
-5.6: 0.25 0.12 0.01 0.05 0.00
-5.4: 0.37 0.18 0.01 0.07 0.01
-5.2: 0.33 0.16 0.00 0.07 0.01
-5.0: 0.37 0.19 0.00 0.08 0.01
-4.8: 0.41 0.22 0.00 0.09 0.01
-4.6: 0.47 0.25 0.00 0.10 0.01
-4.4: 0.46 0.25 0.00 0.10 0.01
-4.2: 0.42 0.23 0.00 0.09 0.01
-4.0: 0.42 0.24 0.00 0.09 0.01
-3.8: 0.38 0.22 0.00 0.07 0.01
-3.6: 0.30 0.17 0.00 0.05 0.01
-3.4: 0.42 0.25 0.00 0.05 0.01
-3.2: 0.41 0.25 0.00 0.04 0.01
-3.0: 0.44 0.27 0.00 0.03 0.01
-2.8: 0.42 0.26 0.00 0.03 0.01
-2.6: 0.58 0.37 0.00 0.03 0.01
-2.4: 0.59 0.38 0.00 0.02 0.01
-2.2: 0.59 0.39 0.00 0.02 0.02
-2.0: 0.73 0.49 0.00 0.01 0.03
-1.8: 0.65 0.44 0.00 0.01 0.03
-1.6: 0.75 0.52 0.00 0.01 0.03
-1.4: 0.84 0.59 0.00 0.01 0.03
-1.2: 0.84 0.60 0.00 0.01 0.02
-1.0: 0.83 0.60 0.00 0.01 0.01
-0.8: 0.94 0.69 0.00 0.01 0.01
-0.6: 1.21 0.91 0.00 0.01 0.01
-0.4: 1.40 1.06 0.00 0.01 0.01
-0.2: 1.03 0.80 0.00 0.01 0.01
0.0: 0.43 0.33 0.00 0.00 0.00
0.2: 0.02 0.01 0.00 0.00 0.00
3.6: 0.01 0.00 0.00 0.00 0.00
3.8: 0.03 0.01 0.01 0.00 0.00
4.0: 0.07 0.03 0.02 0.00 0.00
4.2: 0.09 0.03 0.03 0.00 0.00
4.4: 0.07 0.03 0.02 0.00 0.00
4.6: 0.01 0.00 0.00 0.00 0.00
4.8: 0.05 0.02 0.01 0.00 0.00
5.0: 0.11 0.04 0.03 0.01 0.00
5.2: 0.03 0.01 0.01 0.00 0.00
5.4: 0.01 0.00 0.00 0.00 0.00
5.6: 0.17 0.05 0.03 0.01 0.01
5.8: 0.30 0.10 0.06 0.02 0.03
6.0: 0.31 0.11 0.06 0.01 0.03
6.2: 0.43 0.16 0.08 0.01 0.03
6.4: 0.45 0.18 0.09 0.02 0.03
6.6: 0.13 0.05 0.03 0.01 0.01
6.8: 0.02 0.01 0.00 0.00 0.00
7.0: 0.01 0.00 0.00 0.00 0.00
7.2: 0.14 0.01 0.00 0.02 0.07
7.4: 0.53 0.05 0.01 0.05 0.26
7.6: 0.51 0.05 0.01 0.05 0.24
7.8: 0.44 0.06 0.00 0.05 0.20
8.0: 0.39 0.05 0.00 0.04 0.18
8.2: 0.33 0.05 0.00 0.04 0.14
8.4: 0.41 0.06 0.01 0.06 0.14
8.6: 0.42 0.07 0.01 0.07 0.14
8.8: 0.36 0.07 0.01 0.06 0.11
9.0: 0.34 0.06 0.00 0.06 0.11
9.2: 0.46 0.09 0.00 0.07 0.15
9.4: 0.50 0.10 0.00 0.08 0.16
9.6: 0.44 0.09 0.00 0.08 0.11
9.8: 0.41 0.08 0.00 0.08 0.08
10.0: 0.43 0.09 0.01 0.09 0.07
10.2: 0.36 0.07 0.01 0.08 0.05
10.4: 0.36 0.07 0.01 0.08 0.04
10.6: 0.31 0.07 0.01 0.07 0.04
10.8: 0.27 0.05 0.01 0.06 0.05
11.0: 0.35 0.08 0.01 0.08 0.05
11.2: 0.36 0.08 0.01 0.08 0.05
11.4: 0.40 0.09 0.01 0.09 0.06
11.6: 0.49 0.10 0.01 0.07 0.11
11.8: 0.34 0.07 0.01 0.05 0.06
12.0: 0.36 0.08 0.01 0.06 0.05
12.2: 0.32 0.07 0.00 0.05 0.04
12.4: 0.31 0.08 0.01 0.06 0.03

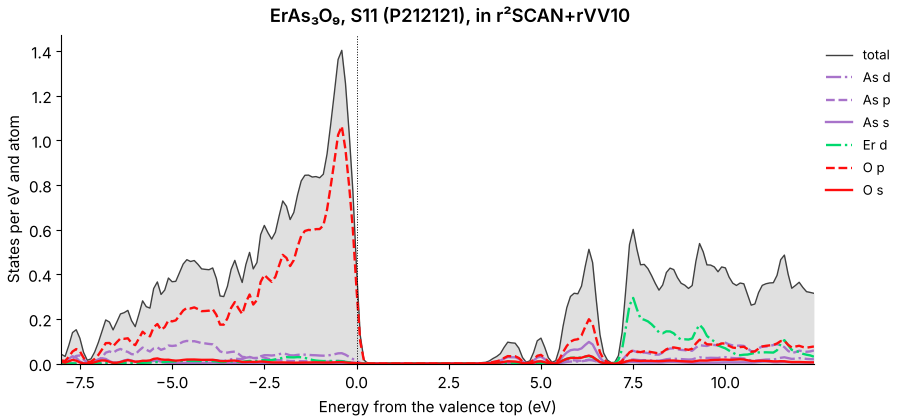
Density of states of S11, smeared by 0.1 eV. The gap on the k-mesh is 3.43 eV. The valence top has most weight on O p, and the conduction bottom on As s. No bands along a path were calculated for this cell of 52 atoms.

S12, an ordered state, has 52 atoms in the cell that was calculated.
Relaxed:
Pna21; a 11.313, b 7.142, c 9.946, α 90.0, β 90.0, γ 90.0
Er 4a 0.523 0.166 0.501
As 4a 0.604 0.664 0.502
As 4a 0.730 0.755 0.775
As 4a 0.723 0.670 0.218
O 4a 0.819 0.632 0.870
O 4a 0.859 0.713 0.172
O 4a 0.310 0.569 0.693
O 4a 0.190 0.893 0.644
O 4a 0.224 0.803 0.393
O 4a 0.112 0.650 0.843
O 4a 0.114 0.714 0.152
O 4a 0.467 0.140 0.027
O 4a 0.532 0.474 0.458
Er has 6 O at 2.18–2.24 Å; As has 4 O at 1.63–1.77 Å.
By those neighbours, no two Er share an anion; the As polyhedra share corners with one another and form chains. All the bonds between cations and anions together form a three-dimensional network.
Volume 15.45 Å³/atom. Energy +47.1 meV/atom above DFT's lowest, where the learned potential had +16.6 above its own lowest of these.
On the final k-mesh, 3×3×2, the largest force is 0.042 eV/Å.
The gap is 4.08 eV, and direct.
The valence top lies at k = (0.000, 0.000, 0.000) in the calculated cell's axes, and is 95% O p and 4% As d. Its inverse masses along x, y and z are 0.65, 0.07 and 0.17 per electron mass.
The conduction bottom lies at k = (0.000, 0.000, 0.000) in the calculated cell's axes, and is 35% O p, 25% As s, 24% O s, 9% Er s and 3% As d. Its inverse masses along x, y and z are 1.72, 1.74 and 1.96 per electron mass.
The relaxation and the bands in r²SCAN+rVV10 took 2339 s on 60 CPU cores (Intel(R) Xeon(R) Processor).

S13, an ordered state, has 52 atoms in the cell that was calculated.
Its relaxation, from the learned potential's structure, with the volume in Å³/atom, the pressure in GPa, the largest force in eV/Å and the energy in meV/atom above the last step's:
15.267 +1.01 0.477 +3.29
14.963 +1.50 0.473 +3.01
14.909 +0.37 0.109 +0.49
14.982 -0.56 0.231 +1.31
14.950 -0.13 0.085 +0.20
14.928 -0.25 0.090 +0.37
14.890 -0.04 0.055 +0.05
14.868 +0.01 0.063 +0.15
14.899 -0.04 0.034 0.00
Relaxed:
P-1; a 7.127, b 9.927, c 10.954, α 91.2, β 90.3, γ 90.1
Er 2i 0.650 0.250 0.471
Er 2i 0.171 0.769 0.003
As 2i 0.171 0.266 0.380
As 2i 0.344 0.260 0.910
As 2i 0.169 0.965 0.301
As 2i 0.173 0.556 0.257
As 2i 0.751 0.000 0.239
As 2i 0.752 0.480 0.246
O 2i 0.216 0.886 0.172
O 2i 0.198 0.583 0.111
O 2i 0.623 0.435 0.362
O 2i 0.616 0.105 0.315
O 2i 0.069 0.054 0.663
O 2i 0.373 0.151 0.782
O 2i 0.063 0.418 0.698
O 2i 0.610 0.587 0.161
O 2i 0.184 0.136 0.269
O 2i 0.224 0.387 0.272
O 2i 0.161 0.952 0.891
O 2i 0.158 0.638 0.841
O 2i 0.284 0.934 0.427
O 2i 0.294 0.646 0.357
O 2i 0.660 0.743 0.519
O 2i 0.954 0.281 0.427
O 2i 0.872 0.747 0.042
O 2i 0.516 0.236 0.007
Er has 6 O at 2.17–2.25 Å; As has 4 O at 1.63–1.77 Å.
By those neighbours, no two Er share an anion; the As polyhedra share corners with one another and form chains. All the bonds between cations and anions together form a three-dimensional network.

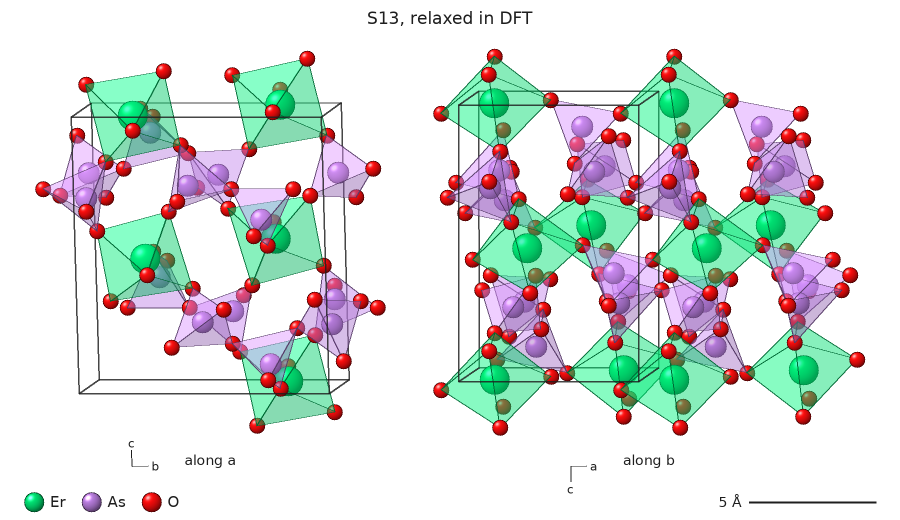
S13, relaxed in DFT, seen along a (left) and along b (right), with its conventional cell outlined. Polyhedra are drawn round Er and As.

Volume 14.90 Å³/atom. Energy +46.9 meV/atom above DFT's lowest, where the learned potential had +18.2 above its own lowest of these.
On the final k-mesh, 3×3×2, the largest force is 0.038 eV/Å.
The gap is 4.14 eV, and the smallest direct one 4.16 eV.
The valence top lies at k = (0.000, 0.333, 0.000) in the calculated cell's axes, and is 93% O p and 4% As d. Its inverse masses along x, y and z are 0.09, 0.09 and 0.18 per electron mass.
The conduction bottom lies at k = (0.000, 0.000, 0.000) in the calculated cell's axes, and is 35% O p, 25% As s, 24% O s, 8% Er s and 4% As p. Its inverse masses along x, y and z are 1.78, 2.06 and 1.66 per electron mass.
The relaxation and the bands in r²SCAN+rVV10 took 2615 s on 60 CPU cores (Intel(R) Xeon(R) Processor).
The density of states per eV and atom, smeared by 0.1 eV, against the energy in eV from the valence top. An orbital's share counts only what lies in the atoms' spheres. Energies with no states are left out. Columns: total, O p, As s, As p, As d, Er d.
-8.0: 0.11 0.04 0.03 0.01 0.00 0.00
-7.8: 0.09 0.03 0.02 0.01 0.00 0.00
-7.6: 0.06 0.02 0.01 0.01 0.00 0.00
-7.4: 0.17 0.07 0.04 0.02 0.00 0.00
-7.2: 0.07 0.03 0.02 0.01 0.00 0.00
-7.0: 0.10 0.04 0.03 0.01 0.00 0.00
-6.8: 0.18 0.07 0.05 0.01 0.00 0.00
-6.6: 0.07 0.02 0.02 0.00 0.00 0.00
-6.4: 0.03 0.01 0.01 0.00 0.00 0.00
-6.2: 0.04 0.02 0.00 0.01 0.00 0.00
-6.0: 0.25 0.13 0.01 0.08 0.01 0.00
-5.8: 0.24 0.13 0.01 0.07 0.01 0.01
-5.6: 0.22 0.11 0.01 0.06 0.00 0.01
-5.4: 0.26 0.13 0.01 0.06 0.00 0.01
-5.2: 0.35 0.18 0.01 0.09 0.01 0.01
-5.0: 0.36 0.19 0.01 0.09 0.01 0.02
-4.8: 0.45 0.24 0.01 0.11 0.01 0.02
-4.6: 0.46 0.24 0.01 0.11 0.01 0.02
-4.4: 0.44 0.24 0.00 0.10 0.00 0.01
-4.2: 0.46 0.25 0.00 0.10 0.01 0.01
-4.0: 0.51 0.28 0.00 0.11 0.01 0.02
-3.8: 0.54 0.30 0.00 0.11 0.01 0.01
-3.6: 0.43 0.24 0.00 0.08 0.01 0.01
-3.4: 0.32 0.19 0.00 0.06 0.01 0.00
-3.2: 0.21 0.12 0.00 0.03 0.01 0.00
-3.0: 0.42 0.25 0.00 0.06 0.02 0.01
-2.8: 0.43 0.26 0.00 0.06 0.02 0.01
-2.6: 0.30 0.19 0.00 0.03 0.02 0.01
-2.4: 0.49 0.32 0.00 0.02 0.03 0.01
-2.2: 0.72 0.48 0.00 0.02 0.05 0.02
-2.0: 0.76 0.50 0.00 0.01 0.05 0.02
-1.8: 0.59 0.39 0.00 0.01 0.04 0.02
-1.6: 0.63 0.43 0.00 0.01 0.04 0.02
-1.4: 0.70 0.48 0.00 0.01 0.04 0.02
-1.2: 0.88 0.60 0.00 0.01 0.04 0.03
-1.0: 1.01 0.70 0.00 0.01 0.05 0.03
-0.8: 1.26 0.89 0.00 0.01 0.06 0.02
-0.6: 1.46 1.05 0.00 0.01 0.06 0.02
-0.4: 1.30 0.95 0.00 0.01 0.05 0.01
-0.2: 1.34 1.00 0.00 0.01 0.04 0.01
0.0: 0.60 0.46 0.00 0.00 0.02 0.00
0.2: 0.02 0.02 0.00 0.00 0.00 0.00
4.2: 0.01 0.00 0.00 0.00 0.00 0.00
4.4: 0.02 0.01 0.00 0.00 0.00 0.00
4.6: 0.06 0.02 0.01 0.00 0.00 0.00
4.8: 0.11 0.03 0.02 0.00 0.00 0.00
5.0: 0.20 0.07 0.04 0.01 0.00 0.01
5.2: 0.21 0.07 0.04 0.01 0.00 0.01
5.4: 0.13 0.05 0.03 0.01 0.00 0.01
5.6: 0.13 0.05 0.03 0.01 0.00 0.01
5.8: 0.18 0.06 0.04 0.01 0.00 0.01
6.0: 0.15 0.05 0.03 0.01 0.00 0.01
6.2: 0.17 0.06 0.03 0.01 0.00 0.01
6.4: 0.13 0.04 0.02 0.01 0.00 0.01
6.6: 0.14 0.05 0.03 0.01 0.00 0.01
6.8: 0.27 0.09 0.05 0.01 0.01 0.02
7.0: 0.29 0.11 0.05 0.01 0.01 0.02
7.2: 0.10 0.04 0.02 0.01 0.00 0.01
7.4: 0.07 0.01 0.00 0.01 0.00 0.02
7.6: 0.25 0.03 0.00 0.05 0.01 0.07
7.8: 0.46 0.06 0.01 0.09 0.02 0.13
8.0: 0.43 0.05 0.01 0.07 0.02 0.14
8.2: 0.59 0.07 0.01 0.07 0.03 0.26
8.4: 0.64 0.08 0.01 0.07 0.03 0.29
8.6: 0.54 0.08 0.01 0.07 0.02 0.19
8.8: 0.63 0.11 0.01 0.09 0.03 0.15
9.0: 0.61 0.12 0.01 0.10 0.04 0.11
9.2: 0.55 0.11 0.01 0.09 0.04 0.08
9.4: 0.55 0.11 0.01 0.09 0.04 0.06
9.6: 0.55 0.12 0.01 0.10 0.04 0.05
9.8: 0.54 0.12 0.01 0.09 0.05 0.05
10.0: 0.52 0.12 0.01 0.09 0.05 0.04
10.2: 0.46 0.11 0.01 0.08 0.04 0.04
10.4: 0.36 0.08 0.01 0.06 0.03 0.03
10.6: 0.23 0.05 0.00 0.04 0.02 0.02
10.8: 0.18 0.03 0.00 0.03 0.01 0.01

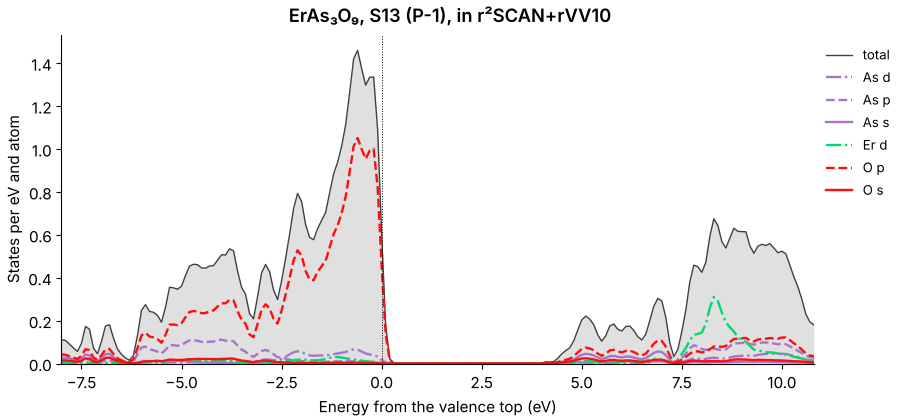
Density of states of S13, smeared by 0.1 eV. The gap on the k-mesh is 4.14 eV. The valence top has most weight on O p, and the conduction bottom on O p. No bands along a path were calculated for this cell of 52 atoms.

S15, an ordered state, has 52 atoms in the cell that was calculated.
The relaxation didn't finish. Its last structure:
P1; a 7.146, b 9.964, c 11.104, α 88.9, β 89.2, γ 88.8
Er 0.100 0.498 0.725
Er 0.589 0.990 0.263
Er 0.917 0.514 0.239
Er 0.419 0.002 0.774
As 0.581 0.488 0.633
As 0.920 0.014 0.860
As 0.420 0.501 0.148
As 0.103 0.002 0.347
As 0.585 0.784 0.551
As 0.589 0.199 0.511
As 0.005 0.741 0.490
As 0.008 0.270 0.494
As 0.514 0.773 0.019
As 0.429 0.217 0.018
As 0.926 0.722 0.956
As 0.005 0.282 0.003
O 0.547 0.866 0.425
O 0.565 0.176 0.367
O 0.133 0.322 0.605
O 0.138 0.636 0.567
O 0.384 0.880 0.942
O 0.449 0.190 0.874
O 0.880 0.347 0.112
O 0.687 0.702 0.924
O 0.369 0.639 0.052
O 0.467 0.388 0.032
O 0.151 0.153 0.419
O 0.123 0.892 0.473
O 0.569 0.614 0.521
O 0.535 0.367 0.527
O 0.869 0.155 0.947
O 0.951 0.895 0.978
O 0.619 0.821 0.140
O 0.558 0.128 0.111
O 0.930 0.693 0.358
O 0.919 0.380 0.398
O 0.461 0.815 0.673
O 0.469 0.107 0.606
O 0.038 0.680 0.832
O 0.078 0.381 0.893
O 0.113 0.033 0.781
O 0.796 0.473 0.683
O 0.890 0.005 0.296
O 0.225 0.464 0.221
O 0.728 0.980 0.792
O 0.409 0.498 0.732
O 0.278 0.973 0.255
O 0.609 0.527 0.225
O 0.972 0.648 0.085
O 0.196 0.194 0.066
O 0.823 0.794 0.587
O 0.824 0.174 0.555
Er has 6 O at 2.15–2.26 Å; As has 4 O at 1.63–1.77 Å.
By those neighbours, no two Er share an anion; the As polyhedra share corners with one another and form chains. All the bonds between cations and anions together form a three-dimensional network.
Volume 15.20 Å³/atom. Energy +51.8 meV/atom above DFT's lowest, where the learned potential had +21.6 above its own lowest of these.
On the final k-mesh, 3×3×2, the largest force is 0.043 eV/Å.
The gap is 4.13 eV, and the smallest direct one 4.15 eV.
The valence top lies at k = (0.000, 0.333, 0.000) in the calculated cell's axes, and is 94% O p and 3% As d. Its inverse masses along x, y and z are 0.13, 0.09 and 0.30 per electron mass.
The conduction bottom lies at k = (0.000, 0.000, 0.000) in the calculated cell's axes, and is 35% O p, 25% As s, 24% O s, 9% Er s and 3% As p. Its inverse masses along x, y and z are 1.73, 2.03 and 1.68 per electron mass.
The relaxation and the bands in r²SCAN+rVV10 took 3959 s on 60 CPU cores (Intel(R) Xeon(R) Processor).

S2, an ordered state, has 26 atoms in the cell that was calculated.
Its relaxation, from the learned potential's structure, with the volume in Å³/atom, the pressure in GPa, the largest force in eV/Å and the energy in meV/atom above the last step's:
11.274 +2.95 0.558 +3.47
11.314 +0.34 0.040 +0.03
11.322 +0.05 0.003 0.00
Relaxed:
P-3m1; a 8.354, b 8.354, c 4.871, α 90.0, β 90.0, γ 120.0
Er 2d 0.667 0.333 0.005
As 6h 0.672 0.672 0.500
O 6i 0.542 0.458 0.290
O 6i 0.128 0.872 0.710
O 6i 0.788 0.212 0.715
Er has 6 O at 2.25–2.28 Å; As has 6 O at 1.79–1.86 Å.
By those neighbours, no two Er share an anion; the As polyhedra share edges with one another and form sheets. All the bonds between cations and anions together form a three-dimensional network.

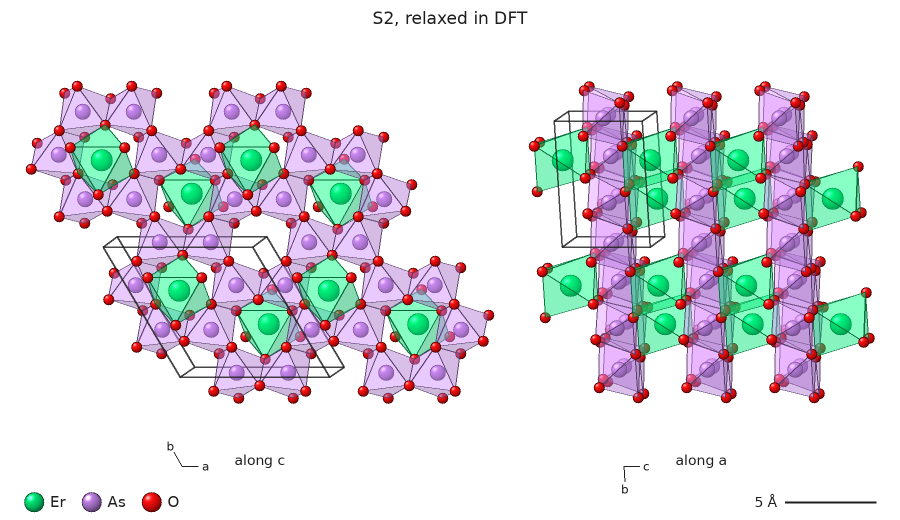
S2, relaxed in DFT, seen along c (left) and along a (right), with its conventional cell outlined. Polyhedra are drawn round Er and As.

Volume 11.32 Å³/atom. Energy 0.0 meV/atom above DFT's lowest, where the learned potential had +0.3 above its own lowest of these.
On the final k-mesh, 5×3×3, the largest force is 0.004 eV/Å.
The gap is 4.07 eV, and the smallest direct one 4.26 eV.
The valence top lies at K, and is 98% O p. Its inverse masses along x, y and z are 0.18, 0.18 and 0.19 per electron mass.
The conduction bottom lies at Γ, and is 33% As s, 30% O p, 24% O s and 10% Er s. Its inverse masses along x, y and z are 2.39, 2.39 and 1.73 per electron mass.
The relaxation and the bands in r²SCAN+rVV10 took 398 s on 60 CPU cores (AMD EPYC).
The bands nearest the valence top, in eV from it:
Γ: -0.63 -0.63 -0.61 -0.60 -0.60 -0.26 -0.19 -0.19 4.07 4.84 4.84 5.60 5.60 5.69 6.96 7.38
M: -0.66 -0.66 -0.59 -0.58 -0.52 -0.38 -0.07 -0.03 4.87 4.95 5.25 5.34 5.55 5.82 7.05 7.19
K: -0.69 -0.64 -0.64 -0.57 -0.57 -0.22 -0.22 0.00 4.96 5.13 5.13 5.51 5.51 5.66 6.97 7.29
A: -0.78 -0.66 -0.66 -0.50 -0.50 -0.29 -0.11 -0.11 5.08 5.27 5.27 5.52 5.52 6.36 6.82 6.82
L: -0.79 -0.71 -0.69 -0.65 -0.48 -0.41 -0.09 -0.05 4.97 5.19 5.27 5.84 6.07 6.17 6.88 6.89
H: -0.93 -0.76 -0.74 -0.65 -0.65 -0.19 -0.19 -0.08 4.95 5.23 5.23 6.05 6.05 6.08 6.72 7.11
0.2 of the way from Γ to M: -0.66 -0.61 -0.61 -0.61 -0.60 -0.30 -0.17 -0.15 4.14 4.84 4.88 5.58 5.60 5.71 6.99 7.38
0.4 of the way from Γ to M: -0.70 -0.62 -0.60 -0.59 -0.55 -0.35 -0.14 -0.10 4.32 4.86 4.98 5.52 5.59 5.76 7.04 7.34
0.6 of the way from Γ to M: -0.67 -0.62 -0.60 -0.57 -0.53 -0.38 -0.10 -0.06 4.56 4.87 5.13 5.44 5.58 5.80 7.10 7.24
0.8 of the way from Γ to M: -0.66 -0.64 -0.60 -0.57 -0.52 -0.39 -0.07 -0.03 4.80 4.88 5.28 5.33 5.57 5.82 7.08 7.18
0.2 of the way from M to K: -0.70 -0.63 -0.59 -0.58 -0.53 -0.37 -0.08 -0.02 4.88 4.96 5.24 5.36 5.55 5.81 7.04 7.20
0.4 of the way from M to K: -0.75 -0.62 -0.59 -0.59 -0.54 -0.34 -0.10 -0.01 4.90 4.99 5.22 5.39 5.55 5.77 7.02 7.21
0.6 of the way from M to K: -0.72 -0.63 -0.61 -0.58 -0.55 -0.30 -0.14 -0.01 4.93 5.03 5.20 5.44 5.54 5.73 7.00 7.24
0.8 of the way from M to K: -0.70 -0.63 -0.63 -0.57 -0.56 -0.26 -0.18 0.00 4.95 5.08 5.17 5.48 5.53 5.68 6.98 7.27
0.2 of the way from K to Γ: -0.71 -0.62 -0.62 -0.57 -0.55 -0.29 -0.15 -0.01 4.93 4.98 5.20 5.46 5.53 5.72 7.01 7.25
0.4 of the way from K to Γ: -0.71 -0.62 -0.60 -0.57 -0.53 -0.34 -0.12 -0.03 4.69 4.90 5.16 5.45 5.56 5.78 7.10 7.22
0.6 of the way from K to Γ: -0.71 -0.62 -0.59 -0.58 -0.54 -0.35 -0.14 -0.08 4.39 4.87 5.02 5.51 5.58 5.76 7.06 7.34
0.8 of the way from K to Γ: -0.68 -0.61 -0.61 -0.60 -0.59 -0.31 -0.17 -0.14 4.16 4.85 4.89 5.58 5.59 5.72 7.00 7.38
0.2 of the way from Γ to A: -0.65 -0.65 -0.64 -0.56 -0.56 -0.25 -0.18 -0.18 4.17 4.85 4.85 5.64 5.64 5.75 7.00 7.38
0.4 of the way from Γ to A: -0.71 -0.71 -0.70 -0.53 -0.53 -0.23 -0.15 -0.15 4.44 4.90 4.90 5.72 5.72 5.91 7.08 7.08
0.6 of the way from Γ to A: -0.76 -0.76 -0.76 -0.51 -0.51 -0.23 -0.13 -0.13 4.74 4.99 4.99 5.75 5.75 6.12 6.86 6.86
0.8 of the way from Γ to A: -0.80 -0.69 -0.69 -0.50 -0.50 -0.27 -0.12 -0.12 4.99 5.14 5.14 5.65 5.65 6.29 6.79 6.79
0.2 of the way from A to L: -0.77 -0.67 -0.65 -0.53 -0.50 -0.31 -0.10 -0.10 5.08 5.24 5.25 5.57 5.57 6.35 6.82 6.83
0.4 of the way from A to L: -0.76 -0.70 -0.64 -0.59 -0.49 -0.34 -0.09 -0.09 5.06 5.22 5.22 5.66 5.69 6.33 6.82 6.85
0.6 of the way from A to L: -0.75 -0.74 -0.65 -0.64 -0.49 -0.37 -0.09 -0.07 5.02 5.20 5.24 5.75 5.84 6.29 6.83 6.87
0.8 of the way from A to L: -0.78 -0.72 -0.69 -0.64 -0.48 -0.40 -0.09 -0.06 4.99 5.20 5.26 5.81 5.98 6.23 6.86 6.87
0.2 of the way from L to H: -0.79 -0.72 -0.69 -0.66 -0.51 -0.38 -0.10 -0.06 4.97 5.19 5.27 5.85 6.07 6.17 6.83 6.93
0.4 of the way from L to H: -0.79 -0.73 -0.70 -0.68 -0.56 -0.33 -0.10 -0.07 4.97 5.19 5.26 5.88 6.07 6.16 6.79 6.98
0.6 of the way from L to H: -0.82 -0.74 -0.73 -0.67 -0.60 -0.28 -0.12 -0.07 4.96 5.20 5.25 5.94 6.07 6.13 6.75 7.03
0.8 of the way from L to H: -0.88 -0.76 -0.74 -0.66 -0.63 -0.23 -0.15 -0.08 4.95 5.21 5.24 6.00 6.07 6.11 6.73 7.07
0.2 of the way from H to A: -0.84 -0.75 -0.74 -0.65 -0.61 -0.26 -0.13 -0.08 4.96 5.20 5.25 5.97 5.98 6.18 6.75 7.00
0.4 of the way from H to A: -0.77 -0.73 -0.71 -0.64 -0.56 -0.32 -0.10 -0.07 5.00 5.18 5.26 5.85 5.86 6.27 6.81 6.89
0.6 of the way from H to A: -0.78 -0.70 -0.66 -0.60 -0.51 -0.34 -0.09 -0.08 5.05 5.19 5.24 5.71 5.71 6.32 6.83 6.84
0.8 of the way from H to A: -0.78 -0.67 -0.65 -0.53 -0.50 -0.31 -0.10 -0.10 5.08 5.24 5.25 5.58 5.58 6.35 6.82 6.83
0.2 of the way from L to M: -0.76 -0.75 -0.73 -0.64 -0.49 -0.39 -0.08 -0.05 4.96 5.23 5.26 5.71 5.93 6.14 6.98 7.02
0.4 of the way from L to M: -0.80 -0.79 -0.73 -0.64 -0.52 -0.36 -0.07 -0.04 4.93 5.22 5.33 5.47 5.71 6.01 7.04 7.15
0.6 of the way from L to M: -0.75 -0.70 -0.66 -0.61 -0.55 -0.37 -0.05 -0.05 4.90 5.15 5.28 5.45 5.53 5.87 7.05 7.26
0.8 of the way from L to M: -0.68 -0.67 -0.58 -0.57 -0.54 -0.39 -0.06 -0.04 4.88 5.02 5.25 5.39 5.55 5.81 7.05 7.22
0.2 of the way from H to K: -0.90 -0.83 -0.72 -0.66 -0.66 -0.19 -0.19 -0.07 4.97 5.22 5.22 5.92 5.97 5.97 6.92 7.17
0.4 of the way from H to K: -0.80 -0.80 -0.71 -0.67 -0.67 -0.19 -0.19 -0.05 5.00 5.21 5.21 5.71 5.80 5.80 7.06 7.26
0.6 of the way from H to K: -0.71 -0.71 -0.70 -0.63 -0.63 -0.20 -0.20 -0.03 5.01 5.18 5.18 5.62 5.64 5.64 7.02 7.30
0.8 of the way from H to K: -0.71 -0.66 -0.66 -0.57 -0.57 -0.22 -0.22 -0.01 4.98 5.15 5.15 5.54 5.54 5.64 6.98 7.29
The density of states per eV and atom, smeared by 0.1 eV, against the energy in eV from the valence top. An orbital's share counts only what lies in the atoms' spheres. Energies with no states are left out. Columns: total, O p, As s, As p, As d, Er d.
-8.0: 0.22 0.07 0.07 0.01 0.00 0.00
-7.8: 0.18 0.06 0.05 0.01 0.00 0.00
-7.6: 0.14 0.05 0.04 0.00 0.00 0.00
-7.4: 0.07 0.02 0.02 0.00 0.00 0.00
-7.2: 0.08 0.03 0.02 0.00 0.00 0.00
-7.0: 0.01 0.01 0.00 0.00 0.00 0.00
-6.8: 0.16 0.08 0.00 0.05 0.00 0.00
-6.6: 0.52 0.26 0.00 0.15 0.00 0.01
-6.4: 0.39 0.19 0.00 0.11 0.00 0.01
-6.2: 0.16 0.08 0.00 0.04 0.00 0.00
-6.0: 0.30 0.15 0.00 0.07 0.01 0.01
-5.8: 0.42 0.21 0.00 0.10 0.01 0.01
-5.6: 0.57 0.29 0.00 0.12 0.01 0.02
-5.4: 0.50 0.26 0.00 0.10 0.01 0.01
-5.2: 0.68 0.36 0.00 0.14 0.02 0.02
-5.0: 0.58 0.31 0.00 0.11 0.02 0.01
-4.8: 0.39 0.22 0.00 0.08 0.01 0.01
-4.6: 0.42 0.23 0.00 0.08 0.02 0.01
-4.4: 0.19 0.11 0.00 0.04 0.01 0.00
-4.2: 0.20 0.12 0.00 0.04 0.01 0.00
-4.0: 0.33 0.20 0.00 0.06 0.02 0.01
-3.8: 0.35 0.21 0.00 0.05 0.02 0.01
-3.6: 0.09 0.05 0.00 0.00 0.00 0.00
-3.4: 0.24 0.14 0.00 0.02 0.01 0.01
-3.2: 0.49 0.31 0.00 0.05 0.03 0.01
-3.0: 0.38 0.24 0.00 0.03 0.02 0.01
-2.8: 0.29 0.18 0.00 0.02 0.02 0.01
-2.6: 0.22 0.14 0.00 0.01 0.01 0.01
-2.4: 0.52 0.35 0.00 0.01 0.03 0.02
-2.2: 0.93 0.64 0.00 0.02 0.06 0.04
-2.0: 0.93 0.65 0.00 0.01 0.07 0.03
-1.8: 0.82 0.58 0.00 0.01 0.05 0.02
-1.6: 0.79 0.57 0.00 0.01 0.04 0.01
-1.4: 0.95 0.69 0.00 0.02 0.04 0.01
-1.2: 0.87 0.64 0.00 0.02 0.04 0.01
-1.0: 1.11 0.83 0.00 0.02 0.04 0.01
-0.8: 1.30 0.99 0.00 0.02 0.05 0.01
-0.6: 1.08 0.83 0.00 0.01 0.04 0.01
-0.4: 0.41 0.32 0.00 0.00 0.01 0.00
-0.2: 0.48 0.37 0.00 0.00 0.01 0.00
0.0: 0.43 0.34 0.00 0.00 0.01 0.00
0.2: 0.02 0.01 0.00 0.00 0.00 0.00
4.0: 0.01 0.00 0.00 0.00 0.00 0.00
4.4: 0.01 0.00 0.00 0.00 0.00 0.00
4.6: 0.05 0.02 0.01 0.00 0.00 0.00
4.8: 0.21 0.07 0.05 0.00 0.00 0.03
5.0: 0.35 0.11 0.09 0.01 0.01 0.06
5.2: 0.42 0.14 0.10 0.01 0.01 0.07
5.4: 0.26 0.10 0.07 0.00 0.00 0.04
5.6: 0.39 0.15 0.10 0.01 0.01 0.04
5.8: 0.30 0.13 0.09 0.00 0.00 0.02
6.0: 0.19 0.09 0.06 0.00 0.00 0.01
6.2: 0.09 0.04 0.03 0.00 0.00 0.00
6.4: 0.02 0.01 0.01 0.00 0.00 0.00
6.6: 0.01 0.00 0.00 0.00 0.00 0.00
6.8: 0.16 0.01 0.00 0.01 0.00 0.11
7.0: 0.33 0.03 0.01 0.02 0.00 0.22
7.2: 0.48 0.05 0.01 0.02 0.00 0.31
7.4: 0.70 0.09 0.02 0.02 0.01 0.46
7.6: 0.35 0.06 0.02 0.01 0.00 0.21
7.8: 0.23 0.05 0.02 0.01 0.00 0.12
8.0: 0.04 0.01 0.00 0.00 0.00 0.02
8.4: 0.06 0.01 0.00 0.02 0.00 0.01
8.6: 0.19 0.02 0.00 0.06 0.00 0.02
8.8: 0.36 0.04 0.00 0.12 0.00 0.05
9.0: 0.35 0.03 0.00 0.11 0.00 0.05
9.2: 0.17 0.02 0.00 0.06 0.00 0.02
9.4: 0.16 0.02 0.00 0.05 0.00 0.02
9.6: 0.32 0.04 0.00 0.08 0.00 0.06
9.8: 0.34 0.05 0.00 0.08 0.00 0.08
10.0: 0.24 0.03 0.00 0.05 0.00 0.05
10.2: 0.38 0.07 0.00 0.09 0.01 0.06
10.4: 0.41 0.08 0.00 0.09 0.01 0.06
10.6: 0.56 0.11 0.00 0.13 0.01 0.09
10.8: 0.38 0.07 0.00 0.10 0.01 0.08
11.0: 0.43 0.09 0.00 0.11 0.01 0.08
11.2: 0.49 0.10 0.00 0.13 0.01 0.06
11.4: 0.47 0.10 0.00 0.12 0.01 0.09
11.6: 0.55 0.11 0.00 0.15 0.01 0.10
11.8: 0.39 0.08 0.00 0.09 0.01 0.06
12.0: 0.43 0.10 0.00 0.11 0.01 0.05
12.2: 0.49 0.12 0.00 0.14 0.01 0.05
12.4: 0.47 0.11 0.00 0.13 0.02 0.05
12.6: 0.47 0.12 0.00 0.12 0.02 0.05
12.8: 0.30 0.07 0.00 0.07 0.01 0.02
13.0: 0.40 0.09 0.00 0.08 0.02 0.02
13.2: 0.50 0.12 0.00 0.11 0.02 0.02
13.4: 0.33 0.08 0.00 0.09 0.01 0.01
13.6: 0.39 0.09 0.00 0.09 0.01 0.01
13.8: 0.52 0.13 0.00 0.09 0.02 0.01
14.0: 0.65 0.15 0.00 0.08 0.03 0.01

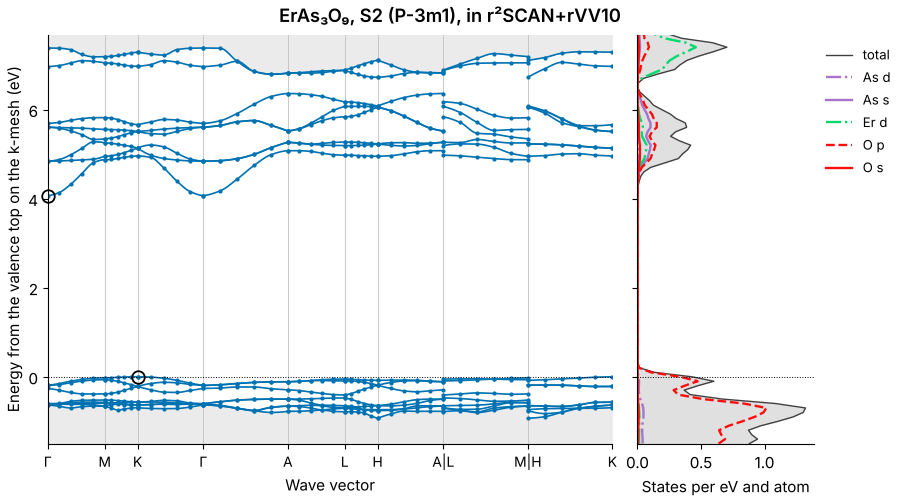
Bands and density of states of S2, in its cell of 26 atoms. The gap is 4.07 eV and indirect. The valence top lies at K with most weight on O p, and the conduction bottom at Γ with most on As s. Dots are calculated levels and lines join them in order of energy; only 16 bands round the valence top were kept, and any others lie in the grey areas. Rings mark the band edges.

S3, an ordered state, has 52 atoms in the cell that was calculated.
Its relaxation, from the learned potential's structure, with the volume in Å³/atom, the pressure in GPa, the largest force in eV/Å and the energy in meV/atom above the last step's:
11.309 +2.92 0.551 +3.54
11.342 +0.32 0.039 +0.04
11.350 +0.04 0.004 0.00
Relaxed:
R-3m; a 8.355, b 8.355, c 29.290, α 90.0, β 90.0, γ 120.0
Er 6c 0.667 0.333 0.084
Er 6c 0.667 0.333 0.250
As 18f 0.668 0.000 0.000
As 18g 0.333 0.339 0.167
O 18h 0.123 0.245 0.298
O 18h 0.206 0.411 0.034
O 18h 0.790 0.580 0.296
O 18h 0.545 0.455 0.202
O 18h 0.461 0.539 0.132
O 18h 0.876 0.752 0.201
Er has 6 O at 2.24–2.29 Å; As has 6 O at 1.79–1.87 Å.
By those neighbours, no two Er share an anion; the As polyhedra share edges with one another and form sheets. All the bonds between cations and anions together form a three-dimensional network.

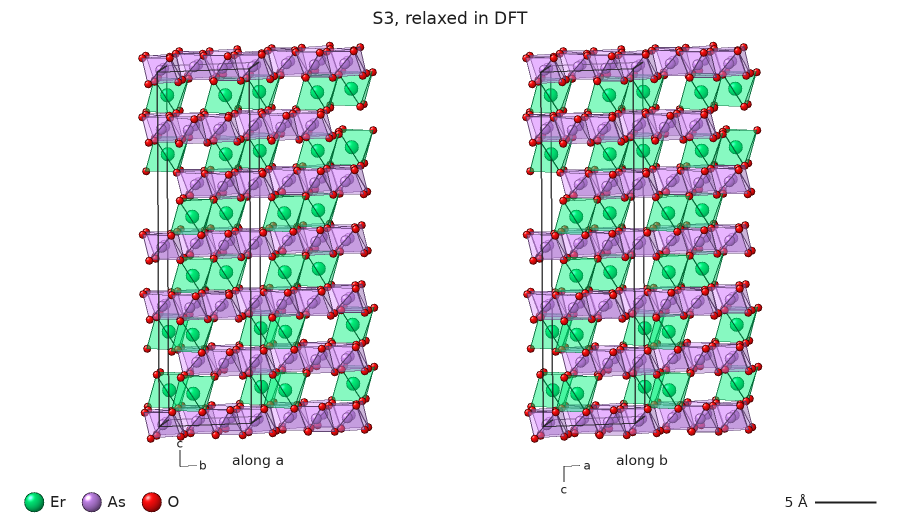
S3, relaxed in DFT, seen along a (left) and along b (right), with its conventional cell outlined. Polyhedra are drawn round Er and As.

Volume 11.35 Å³/atom. Energy +1.0 meV/atom above DFT's lowest, where the learned potential had +1.1 above its own lowest of these.
On the final k-mesh, 4×4×3, the largest force is 0.005 eV/Å.
The gap is 4.09 eV, and the smallest direct one 4.20 eV.
The valence top lies at k = (0.500, 0.250, 0.000) in the calculated cell's axes, and is 97% O p. Its inverse masses along x, y and z are 0.09, 0.15 and 0.02 per electron mass.
The conduction bottom lies at k = (0.000, 0.000, 0.000) in the calculated cell's axes, and is 33% As s, 30% O p, 24% O s and 10% Er s. Its inverse masses along x, y and z are 2.40, 2.40 and 1.74 per electron mass.
The relaxation and the bands in r²SCAN+rVV10 took 1321 s on 60 CPU cores (Intel(R) Xeon(R) Processor).
The density of states per eV and atom, smeared by 0.1 eV, against the energy in eV from the valence top. An orbital's share counts only what lies in the atoms' spheres. Energies with no states are left out. Columns: total, O p, As s, As p, As d, Er d.
-8.0: 0.25 0.08 0.08 0.01 0.00 0.01
-7.8: 0.12 0.04 0.04 0.00 0.00 0.00
-7.6: 0.18 0.06 0.05 0.00 0.00 0.00
-7.4: 0.11 0.04 0.03 0.00 0.00 0.00
-7.2: 0.04 0.01 0.01 0.00 0.00 0.00
-7.0: 0.04 0.01 0.01 0.00 0.00 0.00
-6.8: 0.11 0.06 0.00 0.03 0.00 0.00
-6.6: 0.52 0.26 0.00 0.15 0.00 0.01
-6.4: 0.43 0.21 0.00 0.12 0.00 0.01
-6.2: 0.14 0.07 0.00 0.04 0.00 0.00
-6.0: 0.30 0.15 0.00 0.07 0.01 0.01
-5.8: 0.55 0.28 0.00 0.12 0.01 0.02
-5.6: 0.54 0.28 0.00 0.12 0.01 0.01
-5.4: 0.35 0.18 0.00 0.07 0.01 0.01
-5.2: 0.57 0.30 0.00 0.11 0.02 0.01
-5.0: 0.63 0.34 0.00 0.13 0.02 0.01
-4.8: 0.45 0.24 0.00 0.09 0.01 0.01
-4.6: 0.38 0.21 0.00 0.08 0.01 0.01
-4.4: 0.28 0.16 0.00 0.05 0.01 0.01
-4.2: 0.23 0.13 0.00 0.05 0.01 0.00
-4.0: 0.29 0.17 0.00 0.05 0.01 0.00
-3.8: 0.22 0.13 0.00 0.03 0.01 0.00
-3.6: 0.12 0.07 0.00 0.01 0.01 0.00
-3.4: 0.42 0.25 0.00 0.04 0.02 0.01
-3.2: 0.40 0.25 0.00 0.03 0.02 0.01
-3.0: 0.34 0.22 0.00 0.02 0.02 0.01
-2.8: 0.32 0.21 0.00 0.02 0.02 0.01
-2.6: 0.35 0.23 0.00 0.01 0.02 0.02
-2.4: 0.57 0.38 0.00 0.01 0.04 0.03
-2.2: 0.67 0.46 0.00 0.01 0.04 0.03
-2.0: 0.85 0.59 0.00 0.02 0.05 0.03
-1.8: 0.95 0.67 0.00 0.02 0.05 0.02
-1.6: 0.95 0.69 0.00 0.02 0.05 0.02
-1.4: 0.85 0.62 0.00 0.01 0.04 0.01
-1.2: 0.82 0.61 0.00 0.01 0.03 0.01
-1.0: 1.05 0.78 0.00 0.02 0.04 0.01
-0.8: 1.16 0.88 0.00 0.02 0.04 0.01
-0.6: 0.99 0.76 0.00 0.01 0.04 0.01
-0.4: 0.50 0.38 0.00 0.00 0.02 0.00
-0.2: 0.73 0.57 0.00 0.00 0.02 0.00
0.0: 0.43 0.34 0.00 0.00 0.01 0.00
0.2: 0.02 0.02 0.00 0.00 0.00 0.00
4.4: 0.03 0.01 0.01 0.00 0.00 0.00
4.6: 0.05 0.01 0.01 0.00 0.00 0.00
4.8: 0.18 0.05 0.04 0.00 0.00 0.03
5.0: 0.30 0.10 0.08 0.00 0.01 0.05
5.2: 0.42 0.14 0.11 0.01 0.01 0.07
5.4: 0.28 0.10 0.07 0.00 0.00 0.04
5.6: 0.34 0.13 0.09 0.00 0.01 0.04
5.8: 0.35 0.15 0.10 0.00 0.01 0.03
6.0: 0.20 0.09 0.06 0.00 0.00 0.01
6.2: 0.12 0.05 0.03 0.00 0.00 0.00
6.4: 0.04 0.02 0.01 0.00 0.00 0.00
6.6: 0.01 0.00 0.00 0.00 0.00 0.01
6.8: 0.19 0.01 0.00 0.01 0.00 0.13
7.0: 0.47 0.05 0.01 0.02 0.00 0.31
7.2: 0.46 0.05 0.01 0.02 0.00 0.30
7.4: 0.35 0.05 0.01 0.01 0.00 0.22
7.6: 0.48 0.07 0.02 0.01 0.00 0.30
7.8: 0.25 0.05 0.01 0.01 0.00 0.14
8.0: 0.10 0.02 0.01 0.00 0.00 0.05
8.2: 0.01 0.00 0.00 0.00 0.00 0.00
8.4: 0.05 0.01 0.00 0.02 0.00 0.01
8.6: 0.17 0.02 0.00 0.05 0.00 0.02
8.8: 0.38 0.04 0.00 0.12 0.00 0.04
9.0: 0.31 0.03 0.00 0.10 0.00 0.04
9.2: 0.23 0.03 0.00 0.07 0.00 0.04
9.4: 0.28 0.03 0.00 0.08 0.00 0.05
9.6: 0.27 0.03 0.00 0.07 0.00 0.05
9.8: 0.22 0.03 0.00 0.05 0.00 0.04
10.0: 0.33 0.05 0.00 0.08 0.00 0.05
10.2: 0.37 0.06 0.00 0.08 0.00 0.06
10.4: 0.38 0.07 0.00 0.08 0.00 0.07
10.6: 0.41 0.08 0.00 0.10 0.01 0.08
10.8: 0.39 0.08 0.00 0.10 0.01 0.08
11.0: 0.46 0.09 0.00 0.11 0.01 0.09
11.2: 0.42 0.09 0.00 0.10 0.01 0.08
11.4: 0.42 0.09 0.00 0.10 0.01 0.08
11.6: 0.40 0.08 0.00 0.10 0.01 0.06
11.8: 0.29 0.06 0.00 0.08 0.01 0.04
12.0: 0.27 0.06 0.00 0.06 0.01 0.03

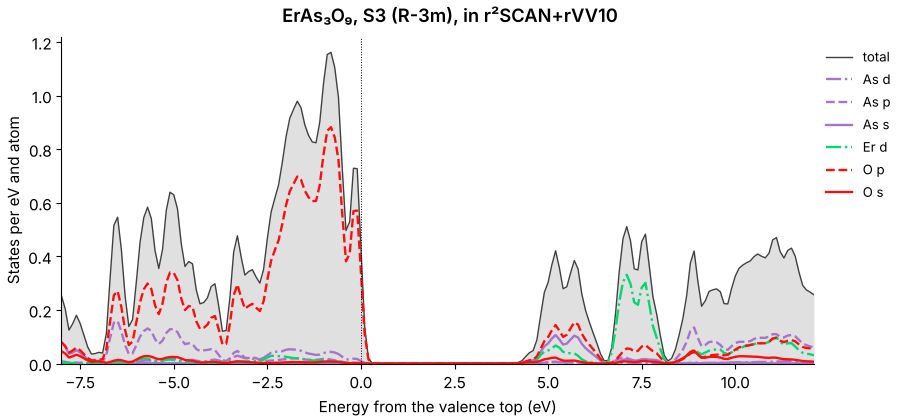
Density of states of S3, smeared by 0.1 eV. The gap on the k-mesh is 4.09 eV. The valence top has most weight on O p, and the conduction bottom on As s. No bands along a path were calculated for this cell of 52 atoms.

S30, an ordered state, has 26 atoms in the cell that was calculated.
Relaxed:
C2221; a 8.674, b 11.214, c 7.285, α 90.0, β 90.0, γ 90.0
Er 4a 0.113 0.000 0.000
As 4a 0.253 0.000 0.500
As 8c 0.470 0.179 0.961
O 4b 0.500 0.109 0.750
O 8c 0.628 0.115 0.075
O 8c 0.308 0.872 0.958
O 8c 0.497 0.678 0.047
O 8c 0.855 0.973 0.183
Er has 8 O at 2.24–2.62 Å; As has 4 O at 1.62–1.76 Å.
By those neighbours, the Er polyhedra share edges with one another and form chains; the As polyhedra share corners with one another and form chains. All the bonds between cations and anions together form a three-dimensional network.
Volume 13.63 Å³/atom. Energy +60.9 meV/atom above DFT's lowest, where the learned potential had +31.1 above its own lowest of these.
On the final k-mesh, 4×4×3, the largest force is 0.022 eV/Å.
The gap is 3.65 eV, and direct to within 0.005 eV.
The valence top lies at Γ, and is 94% O p. Its inverse masses along x, y and z are 0.30, 0.71 and 0.04 per electron mass.
The conduction bottom lies at Γ, and is 35% O p, 25% As s, 24% O s, 9% Er s and 4% As d. Its inverse masses along x, y and z are 2.19, 1.73 and 1.92 per electron mass.
The relaxation and the bands in r²SCAN+rVV10 took 291 s on 60 CPU cores (AMD EPYC).

S4, an ordered state, has 52 atoms in the cell that was calculated.
Its relaxation, from the learned potential's structure, with the volume in Å³/atom, the pressure in GPa, the largest force in eV/Å and the energy in meV/atom above the last step's:
11.267 +2.94 0.542 +3.52
11.299 +0.34 0.036 +0.03
11.310 +0.03 0.004 0.00
Relaxed:
P-3m1; a 8.351, b 8.351, c 9.737, α 90.0, β 90.0, γ 120.0
Er 2c 0.000 0.000 0.246
Er 2d 0.667 0.333 0.749
As 6g 0.660 0.000 0.000
As 6h 0.000 0.668 0.500
O 6i 0.791 0.209 0.892
O 6i 0.541 0.459 0.108
O 6i 0.877 0.123 0.102
O 6i 0.912 0.456 0.605
O 6i 0.122 0.878 0.389
O 6i 0.206 0.794 0.601
Er has 6 O at 2.26–2.27 Å; As has 6 O at 1.80–1.87 Å.
By those neighbours, no two Er share an anion; the As polyhedra share edges with one another and form sheets. All the bonds between cations and anions together form a three-dimensional network.

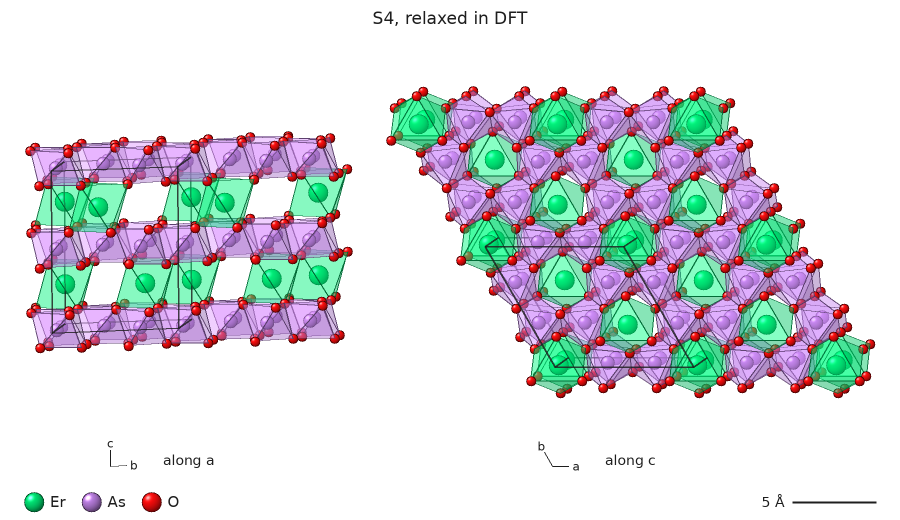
S4, relaxed in DFT, seen along a (left) and along c (right), with its conventional cell outlined. Polyhedra are drawn round Er and As.

Volume 11.31 Å³/atom. Energy +4.5 meV/atom above DFT's lowest, where the learned potential had +4.5 above its own lowest of these.
On the final k-mesh, 3×3×3, the largest force is 0.005 eV/Å.
The gap is 4.15 eV, and the smallest direct one 4.18 eV.
The valence top lies at k = (-0.333, 0.000, 0.333) in the calculated cell's axes, and is 95% O p and 3% As d. Its inverse masses along x, y and z are 0.21, 0.31 and 0.21 per electron mass.
The conduction bottom lies at k = (0.000, 0.000, 0.000) in the calculated cell's axes, and is 33% As s, 30% O p, 24% O s and 10% Er s. Its inverse masses along x, y and z are 2.40, 2.40 and 1.74 per electron mass.
The relaxation and the bands in r²SCAN+rVV10 took 827 s on 60 CPU cores (Intel(R) Xeon(R) Processor).
The density of states per eV and atom, smeared by 0.1 eV, against the energy in eV from the valence top. An orbital's share counts only what lies in the atoms' spheres. Energies with no states are left out. Columns: total, O p, As s, As p, As d, Er d.
-8.0: 0.26 0.08 0.08 0.01 0.00 0.00
-7.8: 0.17 0.06 0.05 0.01 0.00 0.00
-7.6: 0.17 0.06 0.05 0.00 0.00 0.00
-7.4: 0.07 0.02 0.02 0.00 0.00 0.00
-7.2: 0.08 0.03 0.02 0.00 0.00 0.00
-7.0: 0.04 0.01 0.01 0.00 0.00 0.00
-6.8: 0.06 0.03 0.00 0.01 0.00 0.00
-6.6: 0.41 0.20 0.00 0.12 0.00 0.01
-6.4: 0.52 0.26 0.00 0.15 0.01 0.01
-6.2: 0.17 0.08 0.00 0.05 0.00 0.00
-6.0: 0.24 0.12 0.00 0.05 0.00 0.01
-5.8: 0.58 0.30 0.00 0.13 0.01 0.02
-5.6: 0.53 0.27 0.00 0.12 0.01 0.01
-5.4: 0.37 0.19 0.00 0.08 0.01 0.01
-5.2: 0.38 0.20 0.00 0.08 0.01 0.01
-5.0: 0.54 0.29 0.00 0.11 0.02 0.01
-4.8: 0.47 0.25 0.00 0.09 0.01 0.01
-4.6: 0.48 0.26 0.00 0.10 0.01 0.01
-4.4: 0.40 0.23 0.00 0.08 0.01 0.01
-4.2: 0.18 0.10 0.00 0.04 0.01 0.00
-4.0: 0.25 0.15 0.00 0.05 0.01 0.00
-3.8: 0.41 0.25 0.00 0.07 0.02 0.01
-3.6: 0.17 0.10 0.00 0.02 0.01 0.00
-3.4: 0.13 0.07 0.00 0.01 0.01 0.00
-3.2: 0.42 0.26 0.00 0.04 0.02 0.01
-3.0: 0.48 0.31 0.00 0.04 0.03 0.01
-2.8: 0.35 0.22 0.00 0.02 0.02 0.01
-2.6: 0.35 0.23 0.00 0.01 0.02 0.01
-2.4: 0.66 0.44 0.00 0.01 0.04 0.04
-2.2: 0.67 0.46 0.00 0.01 0.04 0.03
-2.0: 0.75 0.53 0.00 0.01 0.05 0.03
-1.8: 0.86 0.61 0.00 0.02 0.05 0.02
-1.6: 0.96 0.69 0.00 0.02 0.05 0.01
-1.4: 0.95 0.69 0.00 0.02 0.05 0.01
-1.2: 0.81 0.60 0.00 0.01 0.03 0.01
-1.0: 0.82 0.61 0.00 0.01 0.03 0.01
-0.8: 0.73 0.55 0.00 0.01 0.02 0.01
-0.6: 0.81 0.62 0.00 0.01 0.03 0.01
-0.4: 0.78 0.60 0.00 0.01 0.03 0.00
-0.2: 1.07 0.83 0.00 0.01 0.03 0.00
0.0: 0.67 0.52 0.00 0.01 0.02 0.00
0.2: 0.03 0.02 0.00 0.00 0.00 0.00
4.2: 0.01 0.00 0.00 0.00 0.00 0.00
4.4: 0.01 0.00 0.00 0.00 0.00 0.00
4.6: 0.03 0.01 0.01 0.00 0.00 0.00
4.8: 0.19 0.06 0.05 0.00 0.00 0.03
5.0: 0.30 0.09 0.07 0.00 0.01 0.05
5.2: 0.29 0.10 0.07 0.00 0.01 0.05
5.4: 0.30 0.10 0.08 0.00 0.01 0.04
5.6: 0.36 0.13 0.09 0.00 0.01 0.05
5.8: 0.37 0.15 0.10 0.00 0.01 0.04
6.0: 0.23 0.10 0.06 0.00 0.00 0.01
6.2: 0.15 0.07 0.04 0.00 0.00 0.01
6.4: 0.06 0.03 0.02 0.00 0.00 0.00
6.6: 0.01 0.00 0.00 0.00 0.00 0.00
6.8: 0.10 0.01 0.00 0.01 0.00 0.07
7.0: 0.41 0.04 0.01 0.02 0.00 0.27
7.2: 0.44 0.05 0.01 0.02 0.00 0.28
7.4: 0.49 0.06 0.01 0.01 0.00 0.32
7.6: 0.53 0.08 0.02 0.01 0.00 0.34
7.8: 0.24 0.05 0.02 0.01 0.00 0.13
8.0: 0.09 0.02 0.01 0.00 0.00 0.04
8.4: 0.04 0.00 0.00 0.01 0.00 0.00
8.6: 0.11 0.01 0.00 0.04 0.00 0.01
8.8: 0.29 0.03 0.00 0.09 0.00 0.03
9.0: 0.38 0.04 0.00 0.12 0.00 0.06
9.2: 0.24 0.02 0.00 0.07 0.00 0.04
9.4: 0.31 0.04 0.00 0.10 0.00 0.04
9.6: 0.27 0.03 0.00 0.07 0.00 0.06
9.8: 0.24 0.03 0.00 0.06 0.00 0.04
10.0: 0.23 0.04 0.00 0.05 0.00 0.03
10.2: 0.43 0.07 0.00 0.10 0.01 0.07
10.4: 0.29 0.05 0.00 0.07 0.00 0.05
10.6: 0.45 0.09 0.00 0.12 0.01 0.07
10.8: 0.45 0.09 0.00 0.11 0.01 0.09
11.0: 0.49 0.10 0.00 0.11 0.01 0.10
11.2: 0.53 0.11 0.00 0.13 0.01 0.11
11.4: 0.49 0.10 0.00 0.12 0.01 0.10
11.6: 0.38 0.08 0.00 0.09 0.01 0.07
11.8: 0.47 0.10 0.00 0.13 0.01 0.06
12.0: 0.46 0.11 0.00 0.13 0.01 0.04
12.2: 0.50 0.11 0.00 0.12 0.02 0.06
12.4: 0.36 0.08 0.00 0.09 0.01 0.03
12.6: 0.38 0.09 0.00 0.10 0.01 0.03

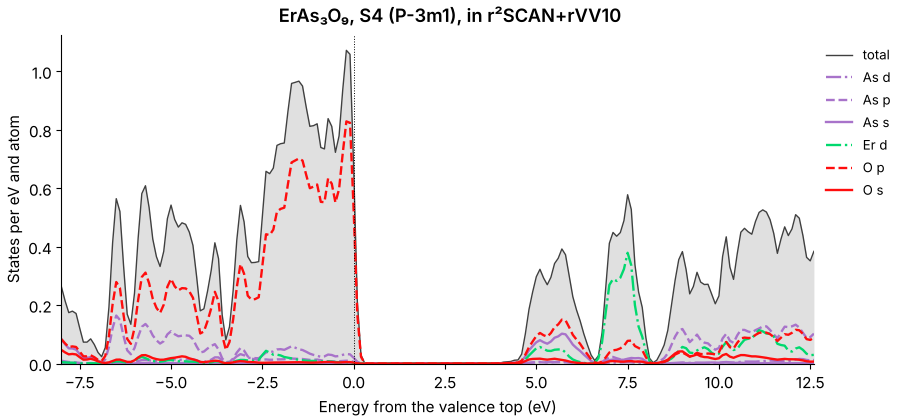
Density of states of S4, smeared by 0.1 eV. The gap on the k-mesh is 4.15 eV. The valence top has most weight on O p, and the conduction bottom on As s. No bands along a path were calculated for this cell of 52 atoms.

S5, an ordered state, has 52 atoms in the cell that was calculated.
Its relaxation, from the learned potential's structure, with the volume in Å³/atom, the pressure in GPa, the largest force in eV/Å and the energy in meV/atom above the last step's:
11.231 +2.91 0.557 +3.51
11.261 +0.36 0.038 +0.05
11.272 +0.01 0.004 0.00
Relaxed:
R-3m; a 8.350, b 8.350, c 29.123, α 90.0, β 90.0, γ 120.0
Er 6c 0.000 0.000 0.250
Er 6c 0.000 0.000 0.083
As 18g 0.661 0.667 0.167
As 18f 0.000 0.340 0.000
O 18h 0.589 0.794 0.132
O 18h 0.758 0.879 0.203
O 18h 0.123 0.246 0.034
O 18h 0.875 0.751 0.297
O 18h 0.584 0.792 0.297
O 18h 0.791 0.582 0.202
Er has 6 O at 2.24–2.29 Å; As has 6 O at 1.79–1.86 Å.
By those neighbours, no two Er share an anion; the As polyhedra share edges with one another and form sheets. All the bonds between cations and anions together form a three-dimensional network.

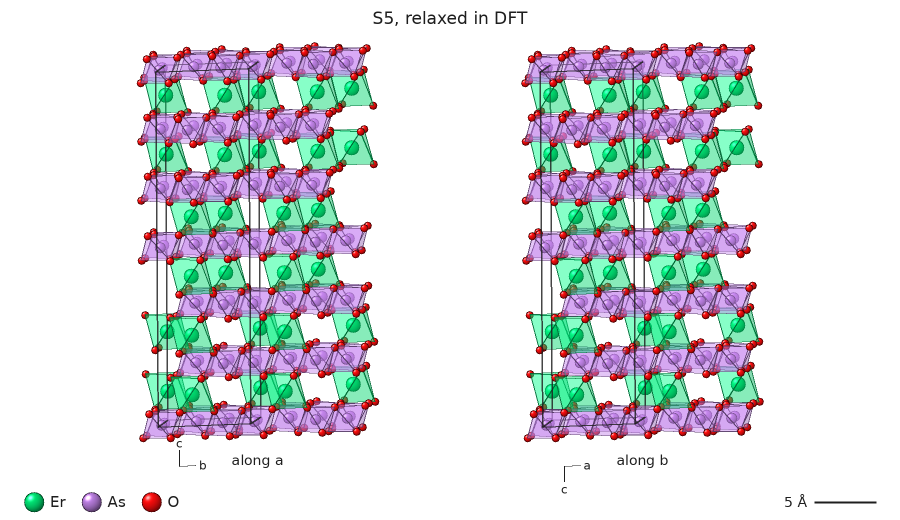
S5, relaxed in DFT, seen along a (left) and along b (right), with its conventional cell outlined. Polyhedra are drawn round Er and As.

Volume 11.27 Å³/atom. Energy +5.1 meV/atom above DFT's lowest, where the learned potential had +5.1 above its own lowest of these.
On the final k-mesh, 4×4×3, the largest force is 0.005 eV/Å.
The gap is 4.08 eV, and the smallest direct one 4.16 eV.
The valence top lies at k = (0.000, 0.500, 0.000) in the calculated cell's axes, and is 95% O p and 3% As d. Its inverse masses along x, y and z are 0.19, 0.25 and 0.22 per electron mass.
The conduction bottom lies at k = (0.000, 0.000, 0.000) in the calculated cell's axes, and is 33% As s, 30% O p, 24% O s and 10% Er s. Its inverse masses along x, y and z are 2.42, 2.42 and 1.76 per electron mass.
The relaxation and the bands in r²SCAN+rVV10 took 1443 s on 60 CPU cores (AMD EPYC).
The density of states per eV and atom, smeared by 0.1 eV, against the energy in eV from the valence top. An orbital's share counts only what lies in the atoms' spheres. Energies with no states are left out. Columns: total, O p, As s, As p, As d, Er d.
-8.0: 0.26 0.08 0.08 0.01 0.00 0.01
-7.8: 0.12 0.04 0.04 0.00 0.00 0.00
-7.6: 0.19 0.06 0.05 0.00 0.00 0.00
-7.4: 0.09 0.03 0.02 0.00 0.00 0.00
-7.2: 0.03 0.01 0.01 0.00 0.00 0.00
-7.0: 0.04 0.01 0.01 0.00 0.00 0.00
-6.8: 0.15 0.07 0.00 0.04 0.00 0.00
-6.6: 0.50 0.25 0.00 0.15 0.00 0.01
-6.4: 0.41 0.20 0.00 0.12 0.01 0.01
-6.2: 0.15 0.07 0.00 0.04 0.00 0.00
-6.0: 0.31 0.16 0.00 0.07 0.01 0.01
-5.8: 0.54 0.28 0.00 0.12 0.01 0.02
-5.6: 0.46 0.24 0.00 0.10 0.01 0.01
-5.4: 0.37 0.19 0.00 0.08 0.01 0.01
-5.2: 0.64 0.34 0.00 0.13 0.02 0.01
-5.0: 0.53 0.28 0.00 0.10 0.02 0.01
-4.8: 0.38 0.20 0.00 0.07 0.01 0.01
-4.6: 0.40 0.22 0.00 0.08 0.01 0.01
-4.4: 0.28 0.16 0.00 0.06 0.01 0.00
-4.2: 0.38 0.22 0.00 0.08 0.01 0.01
-4.0: 0.29 0.17 0.00 0.05 0.01 0.00
-3.8: 0.19 0.11 0.00 0.03 0.01 0.00
-3.6: 0.13 0.08 0.00 0.01 0.01 0.00
-3.4: 0.42 0.26 0.00 0.04 0.02 0.01
-3.2: 0.45 0.27 0.00 0.04 0.03 0.01
-3.0: 0.30 0.19 0.00 0.02 0.01 0.01
-2.8: 0.36 0.23 0.00 0.02 0.02 0.01
-2.6: 0.33 0.22 0.00 0.01 0.02 0.01
-2.4: 0.62 0.42 0.00 0.01 0.04 0.03
-2.2: 0.77 0.53 0.00 0.01 0.05 0.04
-2.0: 0.89 0.63 0.00 0.02 0.06 0.03
-1.8: 0.93 0.67 0.00 0.02 0.06 0.02
-1.6: 0.88 0.64 0.00 0.01 0.05 0.01
-1.4: 0.86 0.63 0.00 0.01 0.04 0.01
-1.2: 0.75 0.56 0.00 0.01 0.03 0.01
-1.0: 0.91 0.68 0.00 0.01 0.03 0.01
-0.8: 0.94 0.71 0.00 0.01 0.03 0.01
-0.6: 0.79 0.60 0.00 0.01 0.02 0.01
-0.4: 0.79 0.60 0.00 0.01 0.02 0.00
-0.2: 0.90 0.70 0.00 0.01 0.03 0.00
0.0: 0.46 0.36 0.00 0.00 0.01 0.00
0.2: 0.02 0.02 0.00 0.00 0.00 0.00
4.4: 0.03 0.01 0.01 0.00 0.00 0.00
4.6: 0.06 0.02 0.01 0.00 0.00 0.01
4.8: 0.24 0.07 0.06 0.00 0.00 0.05
5.0: 0.33 0.11 0.08 0.01 0.01 0.06
5.2: 0.28 0.10 0.07 0.00 0.00 0.04
5.4: 0.34 0.12 0.09 0.01 0.00 0.05
5.6: 0.35 0.13 0.09 0.01 0.00 0.05
5.8: 0.35 0.14 0.10 0.00 0.00 0.03
6.0: 0.19 0.08 0.05 0.00 0.00 0.01
6.2: 0.10 0.05 0.03 0.00 0.00 0.00
6.4: 0.03 0.02 0.01 0.00 0.00 0.00
6.8: 0.13 0.01 0.00 0.01 0.00 0.08
7.0: 0.48 0.04 0.01 0.02 0.00 0.31
7.2: 0.54 0.07 0.02 0.02 0.01 0.35
7.4: 0.57 0.08 0.02 0.01 0.00 0.37
7.6: 0.32 0.05 0.01 0.01 0.00 0.19
7.8: 0.23 0.05 0.02 0.01 0.00 0.11
8.0: 0.04 0.01 0.00 0.00 0.00 0.02
8.4: 0.05 0.00 0.00 0.01 0.00 0.01
8.6: 0.15 0.02 0.00 0.05 0.00 0.02
8.8: 0.31 0.03 0.00 0.10 0.00 0.04
9.0: 0.31 0.03 0.00 0.10 0.00 0.04
9.2: 0.29 0.03 0.00 0.09 0.00 0.04
9.4: 0.28 0.03 0.00 0.08 0.00 0.05
9.6: 0.21 0.03 0.00 0.05 0.00 0.04
9.8: 0.28 0.04 0.00 0.06 0.00 0.05
10.0: 0.34 0.05 0.00 0.07 0.00 0.06
10.2: 0.38 0.06 0.00 0.08 0.00 0.07
10.4: 0.41 0.08 0.00 0.09 0.01 0.07
10.6: 0.39 0.07 0.00 0.09 0.01 0.07
10.8: 0.42 0.08 0.00 0.10 0.01 0.08
11.0: 0.44 0.09 0.00 0.10 0.01 0.08
11.2: 0.47 0.10 0.00 0.11 0.01 0.09
11.4: 0.42 0.09 0.00 0.11 0.01 0.08
11.6: 0.35 0.07 0.00 0.09 0.01 0.06
11.8: 0.29 0.06 0.00 0.07 0.01 0.04
12.0: 0.29 0.06 0.00 0.07 0.01 0.03

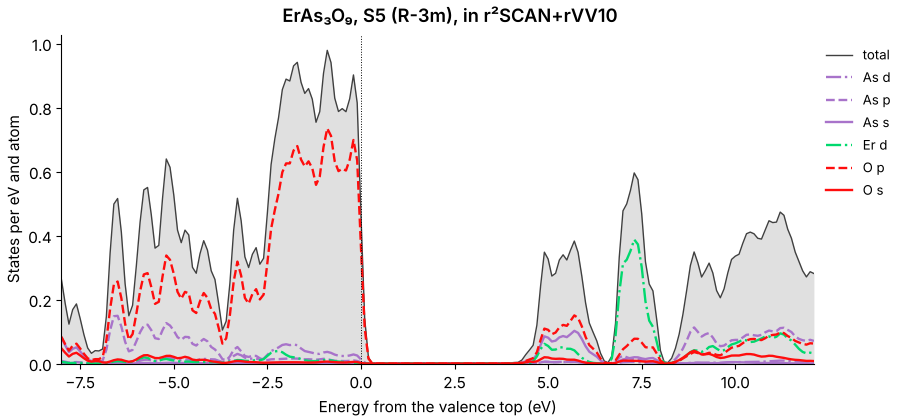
Density of states of S5, smeared by 0.1 eV. The gap on the k-mesh is 4.08 eV. The valence top has most weight on O p, and the conduction bottom on As s. No bands along a path were calculated for this cell of 52 atoms.

S6, an ordered state, has 52 atoms in the cell that was calculated.
Its relaxation, from the learned potential's structure, with the volume in Å³/atom, the pressure in GPa, the largest force in eV/Å and the energy in meV/atom above the last step's:
11.270 +2.88 0.550 +3.56
11.289 +0.38 0.043 +0.03
11.301 +0.01 0.003 0.00
Relaxed:
P-3m1; a 8.357, b 8.357, c 9.715, α 90.0, β 90.0, γ 120.0
Er 1a 0.000 0.000 0.000
Er 2d 0.667 0.333 0.004
Er 1b 0.000 0.000 0.500
As 12j 0.335 0.337 0.255
O 6i 0.456 0.544 0.139
O 6i 0.207 0.793 0.355
O 6i 0.543 0.457 0.351
O 6i 0.124 0.876 0.142
O 6i 0.585 0.793 0.856
O 6i 0.756 0.878 0.646
Er has 6 O at 2.26–2.27 Å; As has 6 O at 1.78–1.88 Å.
By those neighbours, no two Er share an anion; the As polyhedra share edges with one another and form sheets. All the bonds between cations and anions together form a three-dimensional network.

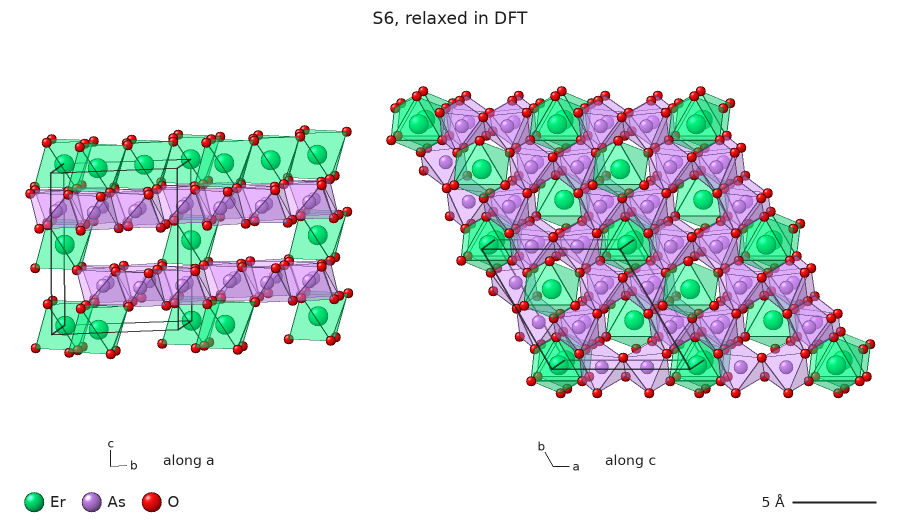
S6, relaxed in DFT, seen along a (left) and along c (right), with its conventional cell outlined. Polyhedra are drawn round Er and As.

Volume 11.30 Å³/atom. Energy +4.1 meV/atom above DFT's lowest, where the learned potential had +5.5 above its own lowest of these.
On the final k-mesh, 3×3×3, the largest force is 0.003 eV/Å.
The gap is 4.13 eV, and the smallest direct one 4.20 eV.
The valence top lies at k = (0.333, 0.000, 0.333) in the calculated cell's axes, and is 95% O p and 3% As d. Its inverse masses along x, y and z are 0.21, 0.26 and 0.06 per electron mass.
The conduction bottom lies at k = (0.000, 0.000, 0.000) in the calculated cell's axes, and is 33% As s, 30% O p, 24% O s and 10% Er s. Its inverse masses along x, y and z are 2.39, 2.39 and 1.70 per electron mass.
The relaxation and the bands in r²SCAN+rVV10 took 1053 s on 60 CPU cores (AMD EPYC).
The density of states per eV and atom, smeared by 0.1 eV, against the energy in eV from the valence top. An orbital's share counts only what lies in the atoms' spheres. Energies with no states are left out. Columns: total, O p, As s, As p, As d, Er d.
-8.0: 0.26 0.08 0.08 0.01 0.00 0.00
-7.8: 0.18 0.06 0.06 0.01 0.00 0.00
-7.6: 0.18 0.06 0.05 0.00 0.00 0.00
-7.4: 0.07 0.02 0.02 0.00 0.00 0.00
-7.2: 0.09 0.03 0.02 0.00 0.00 0.00
-7.0: 0.04 0.01 0.01 0.00 0.00 0.00
-6.8: 0.04 0.02 0.00 0.01 0.00 0.00
-6.6: 0.36 0.18 0.00 0.11 0.00 0.00
-6.4: 0.54 0.27 0.00 0.16 0.01 0.01
-6.2: 0.20 0.10 0.00 0.06 0.00 0.00
-6.0: 0.20 0.10 0.00 0.05 0.00 0.01
-5.8: 0.54 0.27 0.00 0.12 0.01 0.02
-5.6: 0.56 0.29 0.00 0.13 0.01 0.01
-5.4: 0.36 0.19 0.00 0.08 0.01 0.01
-5.2: 0.48 0.25 0.00 0.09 0.01 0.01
-5.0: 0.60 0.32 0.00 0.12 0.02 0.01
-4.8: 0.54 0.29 0.00 0.11 0.01 0.01
-4.6: 0.36 0.20 0.00 0.07 0.01 0.01
-4.4: 0.36 0.20 0.00 0.07 0.01 0.01
-4.2: 0.21 0.12 0.00 0.04 0.01 0.00
-4.0: 0.27 0.16 0.00 0.05 0.01 0.00
-3.8: 0.40 0.24 0.00 0.06 0.02 0.01
-3.6: 0.14 0.08 0.00 0.02 0.01 0.00
-3.4: 0.11 0.07 0.00 0.01 0.01 0.00
-3.2: 0.41 0.25 0.00 0.03 0.03 0.01
-3.0: 0.48 0.30 0.00 0.04 0.03 0.01
-2.8: 0.35 0.22 0.00 0.02 0.02 0.01
-2.6: 0.28 0.18 0.00 0.01 0.01 0.01
-2.4: 0.53 0.36 0.00 0.01 0.03 0.03
-2.2: 0.65 0.45 0.00 0.01 0.04 0.03
-2.0: 0.75 0.53 0.00 0.02 0.05 0.02
-1.8: 0.89 0.63 0.00 0.02 0.06 0.02
-1.6: 0.84 0.60 0.00 0.02 0.04 0.02
-1.4: 0.92 0.67 0.00 0.01 0.04 0.02
-1.2: 0.86 0.63 0.00 0.01 0.03 0.01
-1.0: 0.98 0.73 0.00 0.02 0.04 0.01
-0.8: 1.14 0.86 0.00 0.02 0.05 0.01
-0.6: 1.01 0.77 0.00 0.01 0.04 0.01
-0.4: 0.86 0.66 0.00 0.01 0.02 0.01
-0.2: 0.73 0.57 0.00 0.00 0.02 0.00
0.0: 0.46 0.36 0.00 0.00 0.01 0.00
0.2: 0.03 0.02 0.00 0.00 0.00 0.00
4.2: 0.01 0.00 0.00 0.00 0.00 0.00
4.4: 0.01 0.00 0.00 0.00 0.00 0.00
4.6: 0.03 0.01 0.01 0.00 0.00 0.00
4.8: 0.16 0.05 0.04 0.00 0.00 0.02
5.0: 0.39 0.12 0.09 0.01 0.01 0.07
5.2: 0.45 0.15 0.11 0.01 0.01 0.08
5.4: 0.24 0.09 0.06 0.01 0.00 0.03
5.6: 0.35 0.14 0.09 0.01 0.00 0.03
5.8: 0.32 0.13 0.09 0.01 0.00 0.02
6.0: 0.19 0.09 0.06 0.00 0.00 0.01
6.2: 0.12 0.06 0.03 0.00 0.00 0.00
6.4: 0.03 0.01 0.01 0.00 0.00 0.00
6.8: 0.06 0.00 0.00 0.00 0.00 0.04
7.0: 0.31 0.03 0.01 0.02 0.00 0.20
7.2: 0.43 0.04 0.01 0.02 0.00 0.29
7.4: 0.61 0.07 0.02 0.02 0.01 0.41
7.6: 0.49 0.07 0.01 0.01 0.00 0.32
7.8: 0.31 0.07 0.02 0.01 0.00 0.16
8.0: 0.09 0.02 0.01 0.00 0.00 0.05
8.4: 0.03 0.00 0.00 0.01 0.00 0.00
8.6: 0.11 0.01 0.00 0.03 0.00 0.01
8.8: 0.29 0.03 0.00 0.09 0.00 0.03
9.0: 0.31 0.03 0.00 0.10 0.00 0.04
9.2: 0.34 0.04 0.00 0.11 0.00 0.05
9.4: 0.20 0.02 0.00 0.06 0.00 0.03
9.6: 0.18 0.02 0.00 0.05 0.00 0.03
9.8: 0.30 0.04 0.00 0.08 0.00 0.05
10.0: 0.30 0.05 0.00 0.07 0.00 0.05
10.2: 0.38 0.06 0.00 0.09 0.01 0.08
10.4: 0.44 0.08 0.00 0.10 0.01 0.08
10.6: 0.41 0.08 0.00 0.10 0.01 0.07
10.8: 0.44 0.09 0.00 0.10 0.01 0.07
11.0: 0.39 0.08 0.00 0.09 0.01 0.08
11.2: 0.60 0.12 0.00 0.16 0.01 0.10
11.4: 0.45 0.09 0.00 0.11 0.01 0.10
11.6: 0.40 0.08 0.00 0.09 0.01 0.08
11.8: 0.45 0.10 0.00 0.12 0.01 0.06
12.0: 0.38 0.08 0.00 0.10 0.01 0.04
12.2: 0.37 0.08 0.00 0.09 0.01 0.04
12.4: 0.45 0.10 0.00 0.11 0.02 0.05
12.6: 0.47 0.11 0.00 0.13 0.02 0.04
12.8: 0.36 0.08 0.00 0.09 0.01 0.03

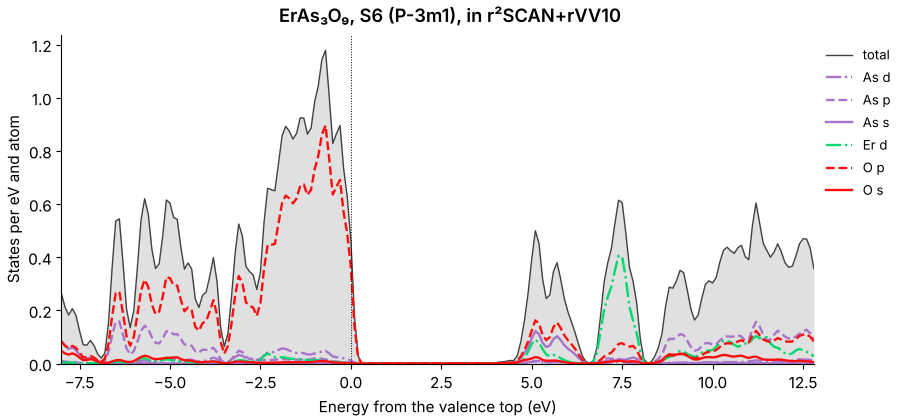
Density of states of S6, smeared by 0.1 eV. The gap on the k-mesh is 4.13 eV. The valence top has most weight on O p, and the conduction bottom on As s. No bands along a path were calculated for this cell of 52 atoms.

S7, an ordered state, has 52 atoms in the cell that was calculated.
Its relaxation, from the learned potential's structure, with the volume in Å³/atom, the pressure in GPa, the largest force in eV/Å and the energy in meV/atom above the last step's:
11.266 +2.90 0.547 +3.50
11.291 +0.36 0.040 +0.04
11.296 +0.01 0.004 0.00
Relaxed:
R-3m; a 8.357, b 8.357, c 29.138, α 90.0, β 90.0, γ 120.0
Er 6c 0.667 0.333 0.667
Er 3a 0.000 0.000 0.000
Er 3b 0.667 0.333 0.833
As 36i 0.332 0.336 0.915
O 18h 0.124 0.248 0.883
O 18h 0.875 0.750 0.952
O 18h 0.210 0.420 0.954
O 18h 0.789 0.577 0.882
O 18h 0.874 0.747 0.785
O 18h 0.791 0.581 0.714
Er has 6 O at 2.25–2.29 Å; As has 6 O at 1.78–1.89 Å.
By those neighbours, no two Er share an anion; the As polyhedra share edges with one another and form sheets. All the bonds between cations and anions together form a three-dimensional network.

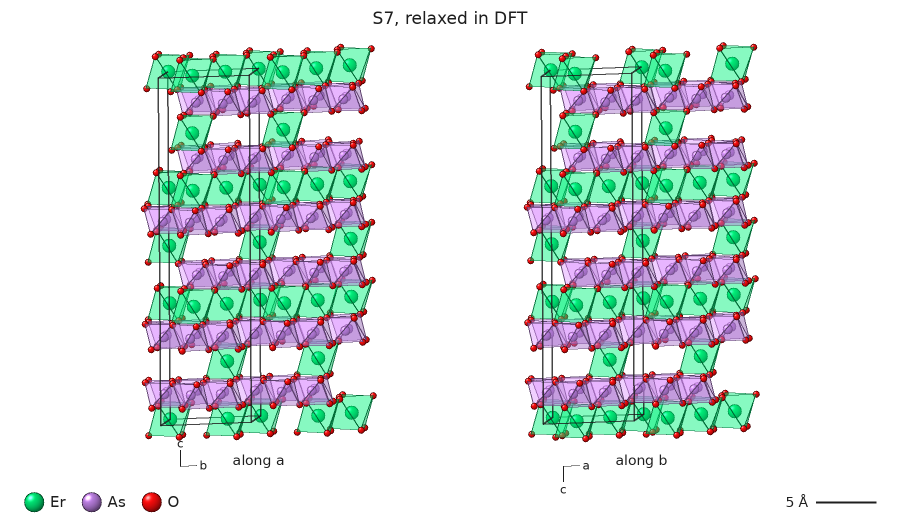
S7, relaxed in DFT, seen along a (left) and along b (right), with its conventional cell outlined. Polyhedra are drawn round Er and As.

Volume 11.30 Å³/atom. Energy +4.7 meV/atom above DFT's lowest, where the learned potential had +6.1 above its own lowest of these.
On the final k-mesh, 4×4×3, the largest force is 0.004 eV/Å.
The gap is 4.09 eV, and the smallest direct one 4.16 eV.
The valence top lies at k = (0.500, 0.250, 0.000) in the calculated cell's axes, and is 96% O p. Its inverse masses along x, y and z are 0.11, 0.14 and 0.09 per electron mass.
The conduction bottom lies at k = (0.000, 0.000, 0.000) in the calculated cell's axes, and is 33% As s, 30% O p, 24% O s and 10% Er s. Its inverse masses along x, y and z are 2.40, 2.40 and 1.71 per electron mass.
The relaxation and the bands in r²SCAN+rVV10 took 1201 s on 60 CPU cores (Intel(R) Xeon(R) Processor).
The density of states per eV and atom, smeared by 0.1 eV, against the energy in eV from the valence top. An orbital's share counts only what lies in the atoms' spheres. Energies with no states are left out. Columns: total, O p, As s, As p, As d, Er d.
-8.0: 0.23 0.07 0.07 0.01 0.00 0.00
-7.8: 0.16 0.05 0.05 0.00 0.00 0.00
-7.6: 0.18 0.06 0.05 0.00 0.00 0.00
-7.4: 0.11 0.04 0.03 0.00 0.00 0.00
-7.2: 0.04 0.01 0.01 0.00 0.00 0.00
-7.0: 0.04 0.01 0.01 0.00 0.00 0.00
-6.8: 0.07 0.03 0.00 0.02 0.00 0.00
-6.6: 0.44 0.22 0.00 0.13 0.00 0.01
-6.4: 0.49 0.24 0.00 0.14 0.01 0.01
-6.2: 0.17 0.09 0.00 0.05 0.00 0.00
-6.0: 0.25 0.13 0.00 0.06 0.00 0.01
-5.8: 0.57 0.29 0.00 0.13 0.01 0.02
-5.6: 0.52 0.27 0.00 0.12 0.01 0.01
-5.4: 0.36 0.19 0.00 0.08 0.01 0.01
-5.2: 0.47 0.25 0.00 0.09 0.01 0.01
-5.0: 0.67 0.36 0.00 0.13 0.02 0.01
-4.8: 0.47 0.25 0.00 0.09 0.01 0.01
-4.6: 0.33 0.18 0.00 0.07 0.01 0.00
-4.4: 0.32 0.18 0.00 0.06 0.01 0.01
-4.2: 0.32 0.19 0.00 0.06 0.01 0.00
-4.0: 0.31 0.18 0.00 0.05 0.02 0.01
-3.8: 0.20 0.12 0.00 0.03 0.01 0.00
-3.6: 0.09 0.05 0.00 0.01 0.01 0.00
-3.4: 0.37 0.23 0.00 0.03 0.02 0.01
-3.2: 0.47 0.29 0.00 0.04 0.03 0.01
-3.0: 0.31 0.19 0.00 0.02 0.02 0.01
-2.8: 0.34 0.22 0.00 0.02 0.02 0.01
-2.6: 0.36 0.24 0.00 0.01 0.02 0.01
-2.4: 0.47 0.32 0.00 0.01 0.03 0.02
-2.2: 0.69 0.48 0.00 0.02 0.05 0.03
-2.0: 0.81 0.56 0.00 0.02 0.05 0.02
-1.8: 0.92 0.65 0.00 0.02 0.05 0.02
-1.6: 0.89 0.64 0.00 0.01 0.04 0.02
-1.4: 0.85 0.61 0.00 0.01 0.04 0.01
-1.2: 0.86 0.63 0.00 0.02 0.03 0.01
-1.0: 1.02 0.76 0.00 0.02 0.04 0.01
-0.8: 1.18 0.89 0.00 0.02 0.05 0.01
-0.6: 0.89 0.69 0.00 0.01 0.03 0.01
-0.4: 0.90 0.69 0.00 0.01 0.03 0.00
-0.2: 0.71 0.55 0.00 0.00 0.02 0.00
0.0: 0.38 0.29 0.00 0.00 0.01 0.00
0.2: 0.02 0.02 0.00 0.00 0.00 0.00
4.4: 0.03 0.01 0.01 0.00 0.00 0.00
4.6: 0.05 0.01 0.01 0.00 0.00 0.00
4.8: 0.18 0.06 0.04 0.00 0.00 0.03
5.0: 0.42 0.14 0.10 0.01 0.01 0.07
5.2: 0.44 0.15 0.11 0.01 0.01 0.07
5.4: 0.23 0.09 0.06 0.00 0.00 0.03
5.6: 0.35 0.14 0.09 0.01 0.00 0.03
5.8: 0.31 0.13 0.09 0.01 0.00 0.02
6.0: 0.18 0.08 0.05 0.00 0.00 0.01
6.2: 0.10 0.05 0.03 0.00 0.00 0.00
6.4: 0.02 0.01 0.01 0.00 0.00 0.00
6.6: 0.01 0.00 0.00 0.00 0.00 0.00
6.8: 0.10 0.01 0.00 0.01 0.00 0.07
7.0: 0.37 0.03 0.01 0.02 0.00 0.25
7.2: 0.55 0.06 0.02 0.02 0.01 0.36
7.4: 0.45 0.05 0.01 0.01 0.00 0.30
7.6: 0.47 0.07 0.01 0.01 0.00 0.30
7.8: 0.29 0.06 0.02 0.01 0.00 0.15
8.0: 0.08 0.02 0.01 0.00 0.00 0.04
8.4: 0.03 0.00 0.00 0.01 0.00 0.00
8.6: 0.14 0.01 0.00 0.04 0.00 0.01
8.8: 0.30 0.03 0.00 0.10 0.00 0.03
9.0: 0.34 0.04 0.00 0.11 0.00 0.04
9.2: 0.26 0.03 0.00 0.08 0.00 0.04
9.4: 0.24 0.03 0.00 0.07 0.00 0.04
9.6: 0.23 0.03 0.00 0.06 0.00 0.04
9.8: 0.27 0.04 0.00 0.07 0.00 0.04
10.0: 0.32 0.05 0.00 0.08 0.00 0.05
10.2: 0.45 0.07 0.00 0.10 0.01 0.09
10.4: 0.37 0.07 0.00 0.08 0.00 0.07
10.6: 0.35 0.07 0.00 0.08 0.01 0.07
10.8: 0.42 0.08 0.00 0.09 0.01 0.08
11.0: 0.45 0.09 0.00 0.10 0.01 0.08
11.2: 0.50 0.10 0.00 0.12 0.01 0.10
11.4: 0.53 0.11 0.00 0.13 0.01 0.10
11.6: 0.27 0.06 0.00 0.07 0.01 0.05
11.8: 0.23 0.05 0.00 0.06 0.01 0.03
12.0: 0.26 0.06 0.00 0.07 0.01 0.03
12.2: 0.24 0.05 0.00 0.06 0.01 0.03

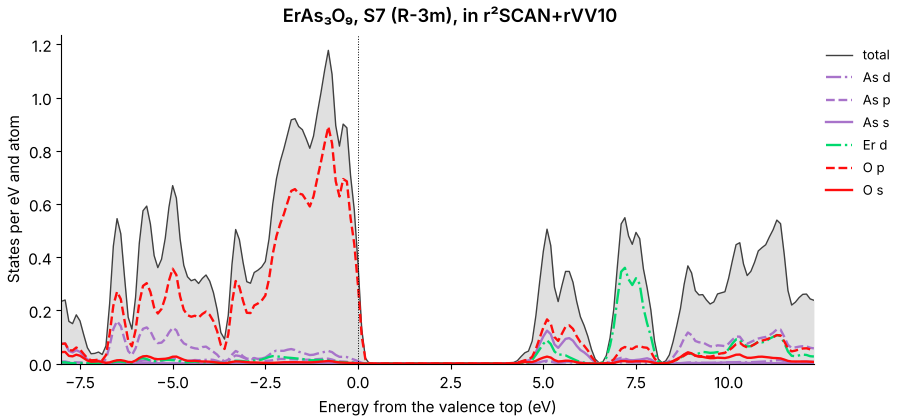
Density of states of S7, smeared by 0.1 eV. The gap on the k-mesh is 4.09 eV. The valence top has most weight on O p, and the conduction bottom on As s. No bands along a path were calculated for this cell of 52 atoms.

S8, an ordered state, has 26 atoms in the cell that was calculated.
Its relaxation, from the learned potential's structure, with the volume in Å³/atom, the pressure in GPa, the largest force in eV/Å and the energy in meV/atom above the last step's:
11.185 +2.96 0.532 +3.41
11.219 +0.29 0.036 +0.06
11.226 +0.07 0.004 0.00
Relaxed:
R-3m; a 8.344, b 8.344, c 14.524, α 90.0, β 90.0, γ 120.0
Er 6c 0.333 0.667 0.331
As 18g 0.673 0.667 0.167
O 18h 0.579 0.790 0.098
O 18h 0.752 0.876 0.239
O 18h 0.125 0.251 0.906
Er has 6 O at 2.26–2.28 Å; As has 6 O at 1.80–1.86 Å.
By those neighbours, no two Er share an anion; the As polyhedra share edges with one another and form sheets. All the bonds between cations and anions together form a three-dimensional network.

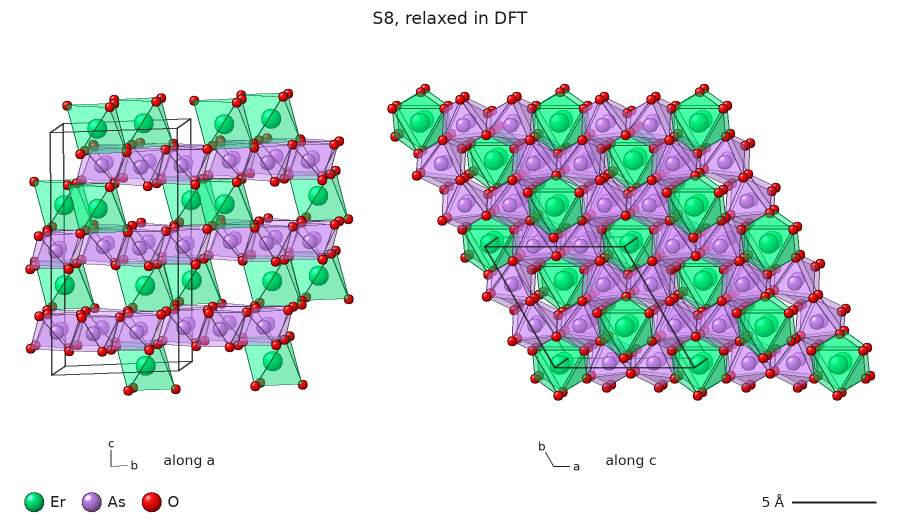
S8, relaxed in DFT, seen along a (left) and along c (right), with its conventional cell outlined. Polyhedra are drawn round Er and As.

Volume 11.23 Å³/atom. Energy +9.2 meV/atom above DFT's lowest, where the learned potential had +9.0 above its own lowest of these.
On the final k-mesh, 4×4×4, the largest force is 0.017 eV/Å.
The gap is 4.10 eV, and the smallest direct one 4.24 eV.
The valence top lies at T, and is 91% O p and 6% As d, 2-fold degenerate or nearly so. Its inverse masses along x, y and z, as a mean over those bands, are 0.31, 0.31 and 0.21 per electron mass.
The conduction bottom lies at Γ, and is 33% As s, 29% O p, 24% O s and 11% Er s. Its inverse masses along x, y and z are 2.44, 2.44 and 1.79 per electron mass.
The relaxation and the bands in r²SCAN+rVV10 took 482 s on 60 CPU cores (Intel(R) Xeon(R) Processor).
The bands nearest the valence top, in eV from it:
Γ: -0.60 -0.45 -0.45 -0.15 -0.14 -0.14 -0.14 -0.14 4.10 5.70 5.70 5.75 5.82 5.82 6.75 6.75
T: -0.50 -0.50 -0.29 -0.19 -0.19 -0.17 0.00 0.00 4.59 4.59 5.14 5.37 5.37 6.44 6.94 7.16
H_2: -0.49 -0.37 -0.29 -0.27 -0.18 -0.18 -0.09 -0.04 4.71 4.95 5.04 5.53 5.55 6.37 7.01 7.12
H_0: -0.49 -0.37 -0.29 -0.27 -0.18 -0.18 -0.09 -0.04 4.71 4.95 5.04 5.53 5.55 6.37 7.01 7.12
L: -0.52 -0.33 -0.31 -0.31 -0.27 -0.18 -0.15 -0.12 5.08 5.14 5.24 5.52 5.90 5.98 6.83 7.05
S_0: -0.50 -0.47 -0.35 -0.27 -0.24 -0.16 -0.15 -0.06 4.83 4.84 5.51 5.74 5.84 5.86 6.98 7.11
S_2: -0.50 -0.47 -0.35 -0.27 -0.24 -0.16 -0.15 -0.06 4.83 4.84 5.51 5.74 5.84 5.86 6.98 7.11
F: -0.57 -0.49 -0.34 -0.23 -0.21 -0.18 -0.17 -0.03 4.76 4.79 5.53 5.73 5.85 5.91 6.95 7.11
0.5 of the way from Γ to T: -0.41 -0.37 -0.37 -0.28 -0.21 -0.21 -0.07 -0.07 4.64 5.00 5.00 5.62 5.62 6.08 7.05 7.21
0.5 of the way from T to H_2: -0.50 -0.45 -0.28 -0.23 -0.18 -0.17 -0.03 -0.01 4.62 4.69 5.11 5.42 5.43 6.42 6.97 7.21
0.5 of the way from H_0 to L: -0.47 -0.43 -0.32 -0.30 -0.26 -0.20 -0.14 -0.13 4.97 5.01 5.42 5.64 5.69 6.11 6.84 7.06
0.5 of the way from L to Γ: -0.50 -0.42 -0.36 -0.30 -0.20 -0.19 -0.12 -0.09 4.52 5.33 5.53 5.66 5.88 5.91 6.78 7.11
0.5 of the way from Γ to S_0: -0.47 -0.40 -0.34 -0.32 -0.29 -0.17 -0.11 -0.08 4.76 5.28 5.45 5.64 5.88 5.91 6.94 7.00
0.5 of the way from S_2 to F: -0.54 -0.48 -0.34 -0.24 -0.22 -0.17 -0.16 -0.04 4.78 4.80 5.53 5.73 5.85 5.89 6.96 7.11
0.5 of the way from F to Γ: -0.49 -0.38 -0.36 -0.35 -0.24 -0.18 -0.12 -0.07 4.64 5.04 5.52 5.64 5.82 5.91 6.96 7.08
The density of states per eV and atom, smeared by 0.1 eV, against the energy in eV from the valence top. An orbital's share counts only what lies in the atoms' spheres. Energies with no states are left out. Columns: total, O p, As s, As p, As d, Er d.
-8.0: 0.26 0.08 0.08 0.01 0.00 0.01
-7.8: 0.14 0.05 0.04 0.00 0.00 0.00
-7.6: 0.19 0.06 0.05 0.00 0.00 0.00
-7.4: 0.07 0.02 0.02 0.00 0.00 0.00
-7.2: 0.05 0.02 0.01 0.00 0.00 0.00
-7.0: 0.03 0.01 0.01 0.00 0.00 0.00
-6.8: 0.13 0.06 0.00 0.04 0.00 0.00
-6.6: 0.48 0.24 0.00 0.14 0.00 0.01
-6.4: 0.43 0.21 0.00 0.12 0.01 0.01
-6.2: 0.15 0.08 0.00 0.04 0.00 0.00
-6.0: 0.32 0.17 0.00 0.07 0.01 0.01
-5.8: 0.58 0.30 0.00 0.12 0.01 0.02
-5.6: 0.48 0.25 0.00 0.11 0.01 0.01
-5.4: 0.26 0.14 0.00 0.06 0.01 0.01
-5.2: 0.56 0.30 0.00 0.11 0.02 0.01
-5.0: 0.39 0.21 0.00 0.07 0.01 0.01
-4.8: 0.42 0.22 0.00 0.08 0.01 0.01
-4.6: 0.43 0.23 0.00 0.09 0.01 0.00
-4.4: 0.36 0.20 0.00 0.07 0.01 0.01
-4.2: 0.42 0.24 0.00 0.08 0.02 0.01
-4.0: 0.31 0.18 0.00 0.06 0.01 0.00
-3.8: 0.21 0.12 0.00 0.04 0.01 0.00
-3.6: 0.11 0.06 0.00 0.01 0.01 0.00
-3.4: 0.41 0.25 0.00 0.04 0.02 0.01
-3.2: 0.49 0.30 0.00 0.04 0.03 0.01
-3.0: 0.34 0.21 0.00 0.02 0.02 0.01
-2.8: 0.38 0.25 0.00 0.02 0.02 0.01
-2.6: 0.45 0.29 0.00 0.01 0.02 0.03
-2.4: 0.54 0.37 0.00 0.01 0.03 0.03
-2.2: 0.83 0.57 0.00 0.02 0.05 0.04
-2.0: 0.82 0.58 0.00 0.01 0.05 0.03
-1.8: 0.96 0.69 0.00 0.01 0.06 0.02
-1.6: 0.93 0.68 0.00 0.01 0.05 0.01
-1.4: 0.91 0.68 0.00 0.01 0.04 0.01
-1.2: 0.69 0.51 0.00 0.01 0.03 0.01
-1.0: 0.59 0.44 0.00 0.01 0.02 0.01
-0.8: 0.58 0.43 0.00 0.01 0.02 0.01
-0.6: 0.67 0.51 0.00 0.01 0.02 0.01
-0.4: 1.01 0.77 0.00 0.01 0.03 0.01
-0.2: 1.32 1.02 0.00 0.02 0.04 0.00
0.0: 0.48 0.38 0.00 0.01 0.02 0.00
0.2: 0.01 0.01 0.00 0.00 0.00 0.00
4.4: 0.02 0.01 0.00 0.00 0.00 0.00
4.6: 0.10 0.03 0.02 0.00 0.00 0.01
4.8: 0.19 0.06 0.05 0.00 0.00 0.04
5.0: 0.39 0.12 0.10 0.01 0.01 0.07
5.2: 0.19 0.06 0.05 0.00 0.00 0.03
5.4: 0.28 0.10 0.07 0.01 0.00 0.04
5.6: 0.42 0.16 0.11 0.01 0.01 0.06
5.8: 0.36 0.14 0.10 0.00 0.00 0.04
6.0: 0.19 0.08 0.05 0.00 0.00 0.01
6.2: 0.10 0.05 0.03 0.00 0.00 0.00
6.4: 0.05 0.02 0.02 0.00 0.00 0.00
6.6: 0.01 0.00 0.00 0.00 0.00 0.01
6.8: 0.11 0.01 0.00 0.01 0.00 0.08
7.0: 0.50 0.05 0.02 0.02 0.00 0.32
7.2: 0.58 0.07 0.02 0.02 0.00 0.37
7.4: 0.63 0.08 0.02 0.01 0.01 0.42
7.6: 0.28 0.05 0.02 0.01 0.00 0.16
7.8: 0.17 0.04 0.02 0.00 0.00 0.08
8.0: 0.03 0.01 0.00 0.00 0.00 0.01
8.4: 0.04 0.00 0.00 0.01 0.00 0.01
8.6: 0.12 0.01 0.00 0.04 0.00 0.01
8.8: 0.30 0.03 0.00 0.09 0.00 0.04
9.0: 0.29 0.03 0.00 0.09 0.00 0.03
9.2: 0.35 0.04 0.00 0.11 0.00 0.05
9.4: 0.31 0.03 0.00 0.09 0.00 0.06
9.6: 0.20 0.03 0.00 0.06 0.00 0.04
9.8: 0.28 0.04 0.00 0.07 0.00 0.05
10.0: 0.35 0.05 0.01 0.08 0.00 0.06
10.2: 0.38 0.07 0.00 0.08 0.00 0.06
10.4: 0.35 0.06 0.00 0.08 0.00 0.06
10.6: 0.39 0.07 0.00 0.09 0.01 0.08
10.8: 0.49 0.10 0.00 0.11 0.01 0.09
11.0: 0.49 0.10 0.00 0.11 0.01 0.10
11.2: 0.58 0.12 0.00 0.14 0.01 0.12
11.4: 0.48 0.10 0.00 0.11 0.01 0.10
11.6: 0.38 0.08 0.00 0.10 0.01 0.06
11.8: 0.46 0.10 0.00 0.12 0.01 0.05
12.0: 0.50 0.12 0.00 0.15 0.01 0.04
12.2: 0.45 0.11 0.00 0.12 0.01 0.04
12.4: 0.48 0.11 0.00 0.14 0.02 0.04
12.6: 0.47 0.11 0.00 0.13 0.02 0.03
12.8: 0.28 0.06 0.00 0.07 0.01 0.01
13.0: 0.44 0.10 0.00 0.10 0.02 0.01
13.2: 0.31 0.08 0.00 0.08 0.01 0.01
13.4: 0.27 0.07 0.00 0.07 0.01 0.01

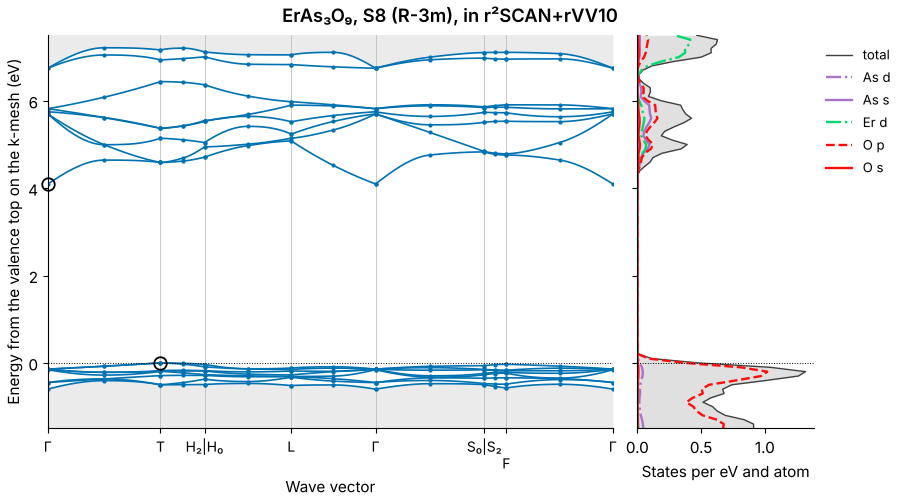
Bands and density of states of S8, in its cell of 26 atoms. The gap is 4.10 eV and indirect. The valence top lies at T with most weight on O p, and the conduction bottom at Γ with most on As s. Dots are calculated levels and lines join them in order of energy; only 16 bands round the valence top were kept, and any others lie in the grey areas. Rings mark the band edges.
